# The electronic structure of Na2Li2TiSiF12, state by state

The nominal charges in Na2Li2TiSiF12 are Na +1, Li +1, Ti +4, Si +4 and F -1. A search with a learned interatomic potential found its low states, of which a few were chosen to stand for the rest. The states were relaxed in DFT (VASP 6.6.1, r²SCAN+rVV10, PAW, a cutoff of 600 eV, no spin-orbit coupling and no U), keeping their symmetry. They were picked by the potential's energies, as the lowest states of the close polymorphs and of some unlike ones, with samples of the orderings, so some low states are left out. The relaxations used a coarser k-mesh than the final energies and bands. A structure is given by its space group, its conventional cell in Å and degrees, and one atom of each site, with its Wyckoff position and fractional coordinates. Wave vectors and meshes refer to the primitive cell that was calculated, which isn't always the one printed. An atom's neighbours are those within 1.2 times the distance of its nearest, with each distance scaled by the two atoms' covalent radii, and any within the sum of those radii.

F1-1, one ordering of polymorph F1, has 36 atoms in the cell that was calculated.
Its relaxation, from the learned potential's structure, with the volume in Å³/atom, the pressure in GPa, the largest force in eV/Å and the energy in meV/atom above the last step's:
11.459 +0.99 0.394 +1.61
11.232 +1.93 0.406 +1.56
11.318 +0.09 0.025 0.00
Relaxed:
P21212; a 4.766, b 4.953, c 17.261, α 90.0, β 90.0, γ 90.0
Na 2a 0.500 0.500 0.314
Na 2a 0.500 0.500 0.799
Li 2b 0.500 0.000 0.024
Li 2b 0.000 0.500 0.477
Ti 2a 0.500 0.500 0.123
Si 2a 0.500 0.500 0.615
F 4c 0.778 0.862 0.798
F 4c 0.214 0.688 0.885
F 4c 0.772 0.838 0.954
F 4c 0.697 0.783 0.611
F 4c 0.794 0.866 0.316
F 4c 0.794 0.856 0.455
Na has 6 F at 2.21–2.32 Å; Li has 6 F at 1.95–2.09 Å; Ti has 6 F at 1.86–1.89 Å; Si has 6 F at 1.69–1.71 Å.
By those neighbours, the Na polyhedra share corners with one another and form sheets; the Li polyhedra share corners with one another and form sheets; no two Ti share an anion; no two Si share an anion. All the bonds between cations and anions together form a three-dimensional network.

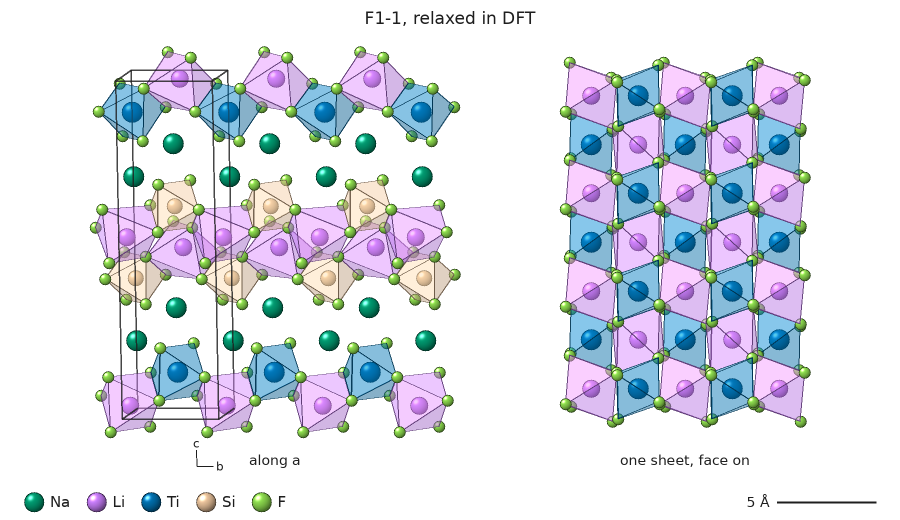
F1-1, relaxed in DFT, seen along a (left) and as one sheet, face on (right), with its conventional cell outlined. Polyhedra are drawn round Li, Ti and Si, and the bonds of Na are left out.

Volume 11.32 Å³/atom. Energy +2.9 meV/atom above DFT's lowest, where the learned potential had 0.0 above its own lowest of these.
On the final k-mesh, 5×5×2, the largest force is 0.029 eV/Å.
The gap is 5.34 eV, and direct to within rounding.
The valence top lies at k = (0.000, 0.000, 0.000) in the calculated cell's axes, and is 100% F p. Its inverse masses along x, y and z are 0.13, 0.10 and 0.04 per electron mass.
The conduction bottom lies at k = (0.000, 0.000, 0.500) in the calculated cell's axes, and is 88% Ti d and 11% F p. Its inverse masses along x, y and z are 0.13, 0.05 and 0.00 per electron mass.
The relaxation and the bands in r²SCAN+rVV10 took 714 s on 60 CPU cores (Intel(R) Xeon(R) Processor).
In our DFT code, on that code's own k-mesh, r²SCAN without rVV10 gives a gap of 5.35 eV and the hybrid with 47.9% exact exchange 11.03 eV. That share is 1/ε∞, with ε∞ = 2.09 from r²SCAN's linear response for S40, since this one's own ε∞ wasn't calculated. Adding the shift gives 11.02 eV.
The density of states per eV and atom, smeared by 0.1 eV, against the energy in eV from the valence top. An orbital's share counts only what lies in the atoms' spheres. Energies with no states are left out. Columns: total, F p, Si s, Si p, Ti d.
-6.2: 0.11 0.06 0.02 0.00 0.00
-6.0: 0.40 0.23 0.08 0.00 0.00
-5.8: 0.05 0.03 0.01 0.00 0.00
-4.4: 0.01 0.01 0.00 0.00 0.00
-4.2: 0.39 0.27 0.00 0.04 0.00
-4.0: 0.87 0.60 0.00 0.09 0.00
-3.8: 0.37 0.26 0.00 0.04 0.00
-3.6: 0.01 0.01 0.00 0.00 0.00
-3.4: 0.03 0.02 0.00 0.00 0.00
-3.2: 0.55 0.37 0.00 0.00 0.06
-3.0: 1.13 0.77 0.00 0.00 0.09
-2.8: 1.22 0.86 0.00 0.00 0.05
-2.6: 1.00 0.71 0.00 0.00 0.04
-2.4: 0.87 0.62 0.00 0.00 0.04
-2.2: 0.74 0.56 0.00 0.00 0.01
-2.0: 0.99 0.77 0.00 0.00 0.01
-1.8: 0.62 0.47 0.00 0.00 0.01
-1.6: 0.59 0.45 0.00 0.00 0.00
-1.4: 0.85 0.67 0.00 0.00 0.00
-1.2: 1.36 1.09 0.00 0.00 0.00
-1.0: 1.70 1.39 0.00 0.00 0.00
-0.8: 1.91 1.59 0.00 0.00 0.00
-0.6: 1.15 0.97 0.00 0.00 0.00
-0.4: 1.16 0.99 0.00 0.00 0.00
-0.2: 1.41 1.22 0.00 0.00 0.00
0.0: 0.47 0.41 0.00 0.00 0.00
0.2: 0.01 0.01 0.00 0.00 0.00
5.2: 0.14 0.02 0.00 0.00 0.11
5.4: 1.23 0.14 0.00 0.00 0.96
5.6: 0.31 0.04 0.00 0.00 0.24
7.8: 0.03 0.00 0.00 0.00 0.02
8.0: 0.55 0.09 0.00 0.00 0.41
8.2: 0.49 0.08 0.00 0.00 0.36
8.4: 0.04 0.01 0.00 0.00 0.03
9.0: 0.01 0.00 0.00 0.00 0.00
9.2: 0.02 0.00 0.00 0.00 0.00
9.4: 0.04 0.00 0.00 0.00 0.00
9.6: 0.05 0.00 0.00 0.00 0.00
9.8: 0.05 0.00 0.00 0.00 0.00
10.0: 0.03 0.00 0.00 0.00 0.00
10.2: 0.03 0.00 0.00 0.00 0.00
10.4: 0.06 0.01 0.00 0.00 0.00
10.6: 0.11 0.01 0.00 0.00 0.00
10.8: 0.11 0.01 0.00 0.00 0.00
11.0: 0.07 0.01 0.00 0.00 0.00
11.2: 0.05 0.00 0.00 0.00 0.00
11.4: 0.08 0.01 0.00 0.00 0.00
11.6: 0.15 0.02 0.01 0.00 0.00
11.8: 0.17 0.02 0.01 0.00 0.00
12.0: 0.16 0.02 0.00 0.00 0.00
12.2: 0.15 0.02 0.01 0.00 0.00
12.4: 0.14 0.02 0.01 0.00 0.00
12.6: 0.20 0.03 0.01 0.00 0.00
12.8: 0.16 0.02 0.01 0.00 0.00
13.0: 0.20 0.03 0.01 0.00 0.00
13.2: 0.20 0.03 0.01 0.00 0.00
13.4: 0.23 0.03 0.01 0.00 0.00
13.6: 0.18 0.03 0.01 0.00 0.00
13.8: 0.23 0.03 0.01 0.00 0.00
14.0: 0.22 0.03 0.01 0.00 0.00

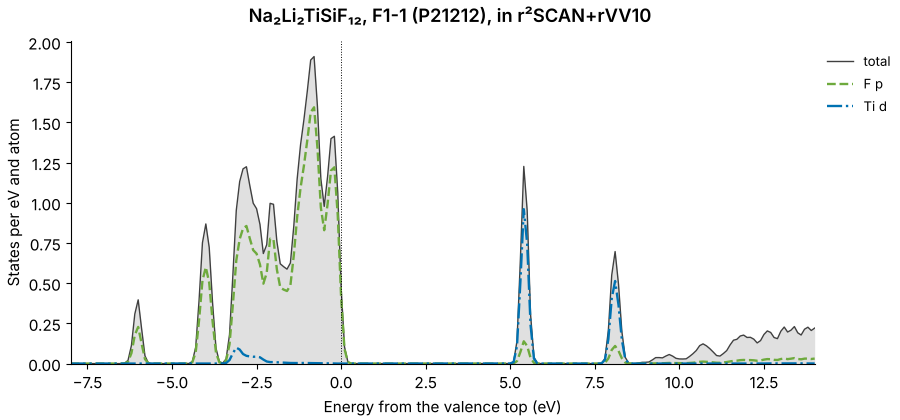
Density of states of F1-1, smeared by 0.1 eV. The gap on the k-mesh is 5.34 eV. The valence top has most weight on F p, and the conduction bottom on Ti d. No bands along a path were calculated for this cell of 36 atoms.

F1-15, an ordering of polymorph F1, has 36 atoms in the cell that was calculated.
Relaxed:
P1; a 4.823, b 4.927, c 17.269, α 90.0, β 90.0, γ 90.3
Na 0.001 0.499 0.506
Na 0.500 0.500 0.697
Na 0.000 0.996 0.304
Na 0.000 0.001 0.812
Li 0.500 0.001 0.975
Li 0.501 0.996 0.502
Li 0.000 0.500 0.015
Li 0.501 0.500 0.187
Ti 0.500 0.497 0.370
Ti 0.000 0.000 0.121
Si 0.000 0.000 0.628
Si 0.500 0.501 0.882
F 0.793 0.179 0.195
F 0.703 0.638 0.812
F 0.208 0.821 0.195
F 0.243 0.297 0.116
F 0.791 0.168 0.041
F 0.704 0.649 0.952
F 0.209 0.833 0.041
F 0.297 0.364 0.812
F 0.804 0.276 0.384
F 0.802 0.718 0.623
F 0.296 0.352 0.952
F 0.302 0.782 0.886
F 0.797 0.136 0.697
F 0.662 0.694 0.290
F 0.203 0.865 0.697
F 0.198 0.282 0.623
F 0.793 0.140 0.558
F 0.665 0.723 0.447
F 0.207 0.859 0.558
F 0.336 0.302 0.291
F 0.698 0.219 0.886
F 0.757 0.703 0.116
F 0.338 0.273 0.447
F 0.197 0.720 0.384
Na has 6 or 8 F at 2.17–2.56 Å; Li has 4 to 6 F at 1.83–2.33 Å (uncounted ones from 2.33); Ti has 6 F at 1.85–1.90 Å; Si has 6 F at 1.68–1.72 Å.
By those neighbours, the Na polyhedra share corners with one another and form sheets; the Li polyhedra share corners with one another and form isolated groups and sheets; no two Ti share an anion; no two Si share an anion. All the bonds between cations and anions together form a three-dimensional network.
Volume 11.40 Å³/atom. Energy +10.7 meV/atom above DFT's lowest, where the learned potential had +7.1 above its own lowest of these.
On the final k-mesh, 5×5×2, the largest force is 0.040 eV/Å.
The gap is 5.23 eV, and the smallest direct one 5.24 eV.
The valence top lies at k = (0.000, 0.400, 0.000) in the calculated cell's axes, and is 100% F p. Its inverse masses along x, y and z are -0.01, 0.07 and 0.00 per electron mass.
The conduction bottom lies at k = (0.000, 0.000, 0.500) in the calculated cell's axes, and is 88% Ti d and 11% F p. Its inverse masses along x, y and z are 0.05, 0.05 and 0.00 per electron mass.
The relaxation and the bands in r²SCAN+rVV10 took 1286 s on 60 CPU cores (AMD EPYC).
In our DFT code, on that code's own k-mesh, r²SCAN without rVV10 gives a gap of 5.23 eV and the hybrid with 47.9% exact exchange 10.95 eV. That share is 1/ε∞, with ε∞ = 2.09 from r²SCAN's linear response for S40, since this one's own ε∞ wasn't calculated. Adding the shift gives 10.94 eV.

F1-2, one ordering of polymorph F1, has 18 atoms in the cell that was calculated.
Its relaxation, from the learned potential's structure, with the volume in Å³/atom, the pressure in GPa, the largest force in eV/Å and the energy in meV/atom above the last step's:
11.463 +1.01 0.389 +1.70
11.235 +1.96 0.401 +1.59
11.321 +0.08 0.026 +0.01
11.314 -0.02 0.018 0.00
Relaxed:
P2; a 4.759, b 8.641, c 4.953, α 90.0, β 91.3, γ 90.0
Na 1d 0.500 0.895 0.500
Na 1a 0.000 0.122 0.000
Li 1c 0.500 0.443 0.000
Li 1b 0.000 0.538 0.500
Ti 1a 0.000 0.738 0.000
Si 1d 0.500 0.262 0.500
F 2e 0.708 0.122 0.635
F 2e 0.291 0.400 0.353
F 2e 0.784 0.721 0.685
F 2e 0.225 0.583 0.843
F 2e 0.695 0.268 0.219
F 2e 0.222 0.895 0.862
Na has 6 F at 2.21–2.34 Å; Li has 6 F at 1.93–2.11 Å; Ti has 6 F at 1.86–1.89 Å; Si has 6 F at 1.69–1.71 Å.
By those neighbours, the Na polyhedra share corners with one another and form sheets; the Li polyhedra share corners with one another and form sheets; no two Ti share an anion; no two Si share an anion. All the bonds between cations and anions together form a three-dimensional network.

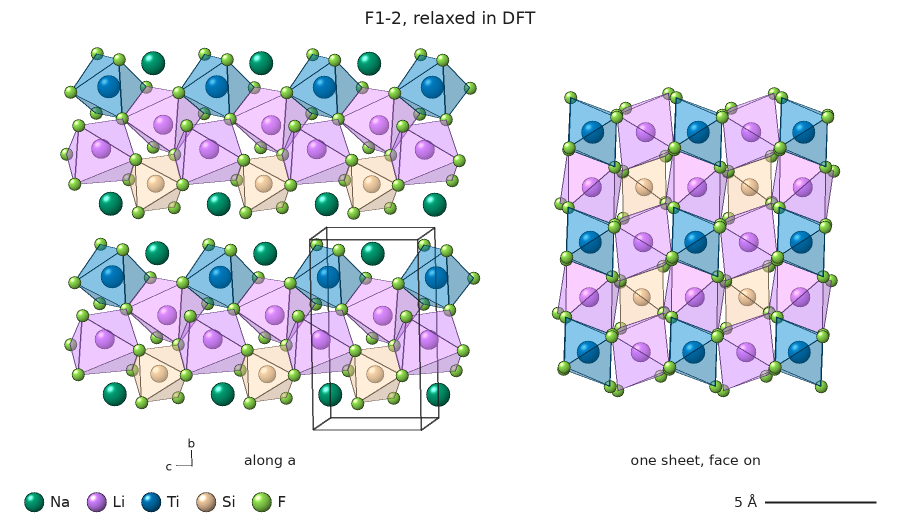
F1-2, relaxed in DFT, seen along a (left) and as one sheet, face on (right), with its conventional cell outlined. Polyhedra are drawn round Li, Ti and Si, and the bonds of Na are left out.

Volume 11.31 Å³/atom. Energy +3.2 meV/atom above DFT's lowest, where the learned potential had +0.5 above its own lowest of these.
On the final k-mesh, 5×5×3, the largest force is 0.017 eV/Å.
The gap is 5.36 eV, and direct.
The valence top lies at Γ, and is 100% F p. Its inverse masses along x, y and z are 0.07, 0.16 and 0.10 per electron mass.
The conduction bottom lies at Γ, and is 88% Ti d and 11% F p. Its inverse masses along x, y and z are 0.09, 0.02 and 0.04 per electron mass.
The relaxation and the bands in r²SCAN+rVV10 took 4.59 CPU core-hours.
In our DFT code, on that code's own k-mesh, r²SCAN without rVV10 gives a gap of 5.37 eV and the hybrid with 47.9% exact exchange 11.06 eV. That share is 1/ε∞, with ε∞ = 2.09 from r²SCAN's linear response for S56, since this one's own ε∞ wasn't calculated. Adding the shift gives 11.05 eV.
The bands nearest the valence top, in eV from it:
Γ: -0.31 -0.16 -0.10 0.00 5.36 5.43 5.52 8.09
Z: -0.33 -0.17 -0.14 -0.04 5.36 5.43 5.52 8.08
D: -0.30 -0.09 -0.07 -0.04 5.38 5.44 5.45 8.04
B: -0.28 -0.09 -0.08 -0.05 5.38 5.44 5.45 8.07
A: -0.34 -0.11 -0.11 -0.08 5.38 5.42 5.45 8.02
E: -0.35 -0.11 -0.10 -0.08 5.38 5.42 5.45 8.03
C_2: -0.33 -0.21 -0.12 -0.10 5.39 5.43 5.47 7.99
Y_2: -0.33 -0.24 -0.12 -0.08 5.39 5.43 5.47 8.03
0.5 of the way from Γ to Z: -0.32 -0.17 -0.12 -0.02 5.36 5.43 5.52 8.09
0.5 of the way from Z to D: -0.30 -0.12 -0.08 -0.06 5.37 5.43 5.48 8.05
0.5 of the way from D to B: -0.29 -0.09 -0.07 -0.05 5.38 5.44 5.45 8.06
0.5 of the way from B to Γ: -0.30 -0.10 -0.07 -0.04 5.37 5.43 5.48 8.08
0.5 of the way from Γ to A: -0.28 -0.13 -0.10 -0.05 5.40 5.42 5.47 8.03
0.5 of the way from A to E: -0.35 -0.11 -0.11 -0.08 5.38 5.42 5.45 8.02
0.5 of the way from E to Z: -0.28 -0.15 -0.11 -0.04 5.40 5.42 5.47 8.00
0.5 of the way from Z to C_2: -0.35 -0.17 -0.14 -0.05 5.39 5.42 5.49 8.03
0.5 of the way from C_2 to Y_2: -0.33 -0.22 -0.12 -0.09 5.39 5.43 5.47 8.01
0.5 of the way from Y_2 to Γ: -0.31 -0.16 -0.14 -0.03 5.39 5.42 5.49 8.05
The density of states per eV and atom, smeared by 0.1 eV, against the energy in eV from the valence top. An orbital's share counts only what lies in the atoms' spheres. Energies with no states are left out. Columns: total, F p, Si s, Si p, Ti d.
-6.2: 0.04 0.02 0.01 0.00 0.00
-6.0: 0.39 0.22 0.08 0.00 0.00
-5.8: 0.13 0.07 0.03 0.00 0.00
-4.2: 0.13 0.09 0.00 0.01 0.00
-4.0: 0.96 0.66 0.00 0.10 0.00
-3.8: 0.56 0.39 0.00 0.06 0.00
-3.6: 0.02 0.01 0.00 0.00 0.00
-3.4: 0.03 0.02 0.00 0.00 0.00
-3.2: 0.52 0.35 0.00 0.00 0.06
-3.0: 0.97 0.67 0.00 0.00 0.08
-2.8: 1.11 0.76 0.00 0.00 0.06
-2.6: 1.13 0.79 0.00 0.00 0.05
-2.4: 0.96 0.69 0.00 0.00 0.04
-2.2: 0.70 0.53 0.00 0.00 0.01
-2.0: 0.88 0.68 0.00 0.00 0.01
-1.8: 0.79 0.61 0.00 0.00 0.01
-1.6: 0.67 0.51 0.00 0.00 0.00
-1.4: 0.68 0.54 0.00 0.00 0.00
-1.2: 1.26 1.01 0.00 0.00 0.00
-1.0: 1.59 1.30 0.00 0.00 0.00
-0.8: 1.98 1.65 0.00 0.00 0.00
-0.6: 1.35 1.14 0.00 0.00 0.00
-0.4: 1.17 1.00 0.00 0.00 0.00
-0.2: 1.11 0.96 0.00 0.00 0.00
0.0: 0.83 0.72 0.00 0.00 0.00
0.2: 0.03 0.02 0.00 0.00 0.00
5.2: 0.13 0.01 0.00 0.00 0.10
5.4: 1.22 0.14 0.00 0.00 0.95
5.6: 0.33 0.04 0.00 0.00 0.26

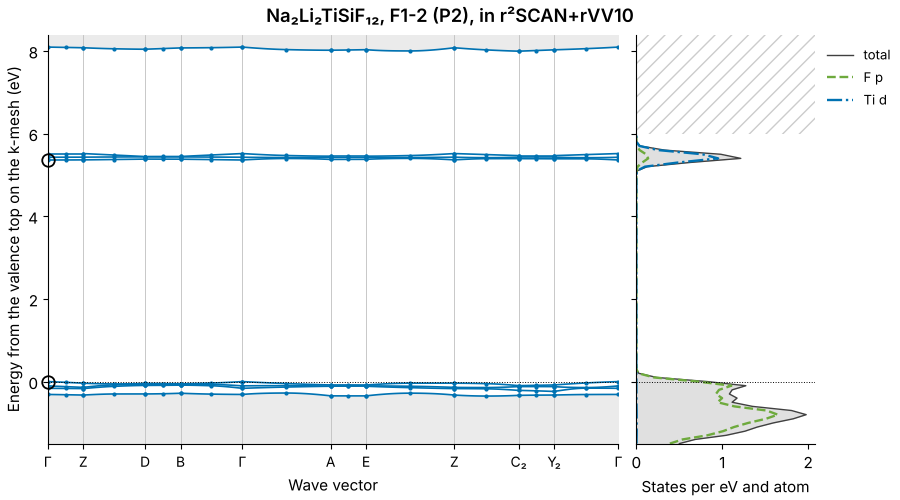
Bands and density of states of F1-2, in its cell of 18 atoms. The gap is 5.36 eV and direct. The valence top lies at Γ with most weight on F p, and the conduction bottom at Γ with most on Ti d. Dots are calculated levels and lines join them in order of energy; only 8 bands round the valence top were kept, and any others lie in the grey areas. Rings mark the band edges. The density of states is known only up to 6.0 eV, and is hatched above.

F1-SQS, a special quasirandom structure of polymorph F1, has 36 atoms in the cell that was calculated.
Relaxed:
P1; a 4.661, b 4.983, c 17.537, α 90.0, β 90.0, γ 90.9
Na 0.499 0.000 0.961
Na 0.998 0.501 0.015
Na 0.999 0.999 0.320
Na 0.499 0.501 0.210
Li 0.999 0.498 0.528
Li 0.497 0.997 0.480
Li 0.498 0.498 0.690
Li 0.995 0.993 0.797
Ti 0.997 0.999 0.627
Ti 0.998 0.001 0.131
Si 0.499 0.498 0.391
Si 0.500 0.500 0.855
F 0.774 0.140 0.209
F 0.702 0.645 0.786
F 0.220 0.858 0.208
F 0.218 0.312 0.123
F 0.766 0.147 0.054
F 0.714 0.643 0.923
F 0.229 0.856 0.053
F 0.292 0.354 0.788
F 0.698 0.218 0.394
F 0.766 0.688 0.621
F 0.293 0.363 0.926
F 0.287 0.777 0.859
F 0.774 0.154 0.701
F 0.710 0.633 0.322
F 0.217 0.848 0.703
F 0.229 0.309 0.621
F 0.776 0.158 0.549
F 0.711 0.644 0.460
F 0.221 0.837 0.550
F 0.288 0.365 0.322
F 0.713 0.224 0.859
F 0.776 0.689 0.122
F 0.286 0.352 0.459
F 0.300 0.779 0.395
Na has 6 F at 2.15–2.35 Å; Li has 6 F at 1.94–2.26 Å; Ti has 6 F at 1.85–1.89 Å; Si has 6 F at 1.68–1.71 Å.
By those neighbours, the Na polyhedra share corners with one another and form sheets; the Li polyhedra share corners with one another and form sheets; no two Ti share an anion; no two Si share an anion. All the bonds between cations and anions together form a three-dimensional network.
Volume 11.31 Å³/atom. Energy +19.9 meV/atom above DFT's lowest, where the learned potential had +18.5 above its own lowest of these.
On the final k-mesh, 5×5×2, the largest force is 0.037 eV/Å.
The gap is 5.32 eV, and direct to within 0.005 eV.
The valence top lies at k = (0.200, 0.400, 0.000) in the calculated cell's axes, and is 100% F p. Its inverse masses along x, y and z are 0.09, 0.05 and 0.00 per electron mass.
The conduction bottom lies at k = (0.000, 0.400, 0.000) in the calculated cell's axes, and is 87% Ti d and 12% F p. Its inverse masses along x, y and z are 0.12, 0.01 and 0.00 per electron mass.
The relaxation and the bands in r²SCAN+rVV10 took 941 s on 60 CPU cores (Intel(R) Xeon(R) Processor).
In our DFT code, on that code's own k-mesh, r²SCAN without rVV10 gives a gap of 5.33 eV and the hybrid with 47.9% exact exchange 11.03 eV. That share is 1/ε∞, with ε∞ = 2.09 from r²SCAN's linear response for S40, since this one's own ε∞ wasn't calculated. Adding the shift gives 11.02 eV.

F2-2, one ordering of polymorph F2, has 18 atoms in the cell that was calculated.
Relaxed:
P312; a 4.987, b 4.987, c 9.486, α 90.0, β 90.0, γ 120.0
Na 2i 0.667 0.333 0.242
Li 1b 0.000 0.000 0.500
Li 1c 0.333 0.667 0.000
Ti 1d 0.333 0.667 0.500
Si 1a 0.000 0.000 0.000
F 6l 0.011 0.726 0.102
F 6l 0.315 0.966 0.389
Na has 6 F at 2.27–2.28 Å; Li has 6 F at 1.97–2.02 Å; Ti has 6 F at 1.87 Å; Si has 6 F at 1.70 Å.
By those neighbours, no two Na share an anion; no two Li share an anion; no two Ti share an anion; no two Si share an anion. All the bonds between cations and anions together form a three-dimensional network.
Volume 11.35 Å³/atom. Energy +5.4 meV/atom above DFT's lowest, where the learned potential had +2.7 above its own lowest of these.
On the final k-mesh, 5×5×3, the largest force is 0.016 eV/Å.
The gap is 5.47 eV, and direct.
The valence top lies at M, and is 100% F p. Its inverse masses along x, y and z are 0.06, 0.07 and 0.04 per electron mass.
The conduction bottom lies at M, and is 87% Ti d and 12% F p. Its inverse masses along x, y and z are 0.09, 0.06 and 0.01 per electron mass.
The relaxation and the bands in r²SCAN+rVV10 took 2.82 CPU core-hours.
In our DFT code, on that code's own k-mesh, r²SCAN without rVV10 gives a gap of 5.48 eV and the hybrid with 47.9% exact exchange 11.17 eV. That share is 1/ε∞, with ε∞ = 2.09 from r²SCAN's linear response for S56, since this one's own ε∞ wasn't calculated. Adding the shift gives 11.16 eV.

F3-3, one ordering of polymorph F3, has 18 atoms in the cell that was calculated.
Relaxed:
C2; a 10.727, b 8.630, c 4.983, α 90.0, β 117.6, γ 90.0
Na 4c 0.252 0.704 0.751
Li 2a 0.000 0.528 0.000
Li 2b 0.000 0.046 0.500
Ti 2a 0.000 0.869 0.000
Si 2b 0.000 0.372 0.500
F 4c 0.898 0.375 0.119
F 4c 0.899 0.510 0.547
F 4c 0.888 0.708 0.021
F 4c 0.889 0.883 0.580
F 4c 0.611 0.518 0.940
F 4c 0.899 0.230 0.535
Na has 6 F at 2.24–2.33 Å; Li has 6 F at 1.96–2.01 Å; Ti has 6 F at 1.87 Å; Si has 6 F at 1.70 Å.
By those neighbours, no two Na share an anion; no two Li share an anion; no two Ti share an anion; no two Si share an anion. All the bonds between cations and anions together form a three-dimensional network.
Volume 11.35 Å³/atom. Energy +5.5 meV/atom above DFT's lowest, where the learned potential had +2.9 above its own lowest of these.
On the final k-mesh, 5×4×4, the largest force is 0.010 eV/Å.
The gap is 5.41 eV, and direct to within 0.005 eV.
The valence top lies at C, and is 100% F p. Its inverse masses along x, y and z are 0.04, -0.01 and 0.03 per electron mass.
The conduction bottom lies at C, and is 87% Ti d and 12% F p. Its inverse masses along x, y and z are 0.01, 0.01 and 0.02 per electron mass.
The relaxation and the bands in r²SCAN+rVV10 took 3.89 CPU core-hours.
In our DFT code, on that code's own k-mesh, r²SCAN without rVV10 gives a gap of 5.42 eV and the hybrid with 47.9% exact exchange 11.12 eV. That share is 1/ε∞, with ε∞ = 2.09 from r²SCAN's linear response for S56, since this one's own ε∞ wasn't calculated. Adding the shift gives 11.11 eV.

F4-15, an ordering of polymorph F4, has 36 atoms in the cell that was calculated.
Relaxed:
P1; a 7.516, b 7.618, c 8.820, α 66.6, β 67.3, γ 84.3
Na 0.835 0.331 0.772
Na 0.262 0.212 0.509
Na 0.718 0.761 0.489
Na 0.510 0.998 0.007
Li 0.552 0.529 0.309
Li 0.982 0.478 0.016
Li 0.253 0.783 0.838
Li 0.031 0.052 0.299
Ti 0.492 0.515 0.003
Ti 0.236 0.734 0.516
Si 0.011 0.011 0.006
Si 0.769 0.258 0.480
F 0.208 0.002 0.412
F 0.350 0.462 0.243
F 0.962 0.284 0.526
F 0.181 0.048 0.798
F 0.288 0.480 0.569
F 0.581 0.246 0.424
F 0.996 0.254 0.946
F 0.066 0.681 0.753
F 0.703 0.551 0.062
F 0.926 0.307 0.263
F 0.034 0.774 0.056
F 0.271 0.496 0.962
F 0.734 0.498 0.424
F 0.852 0.973 0.214
F 0.406 0.807 0.598
F 0.663 0.575 0.768
F 0.805 0.024 0.521
F 0.036 0.711 0.454
F 0.450 0.777 0.930
F 0.626 0.210 0.694
F 0.188 0.026 0.077
F 0.452 0.772 0.299
F 0.544 0.264 0.040
F 0.833 0.010 0.935
Na has 6 F at 2.15–2.43 Å; Li has 5 or 6 F at 1.88–2.15 Å; Ti has 6 F at 1.83–1.91 Å; Si has 6 F at 1.68–1.73 Å.
By those neighbours, the Na polyhedra share corners and faces with one another and form isolated groups; the Li polyhedra share corners and edges with one another and form isolated groups; no two Ti share an anion; no two Si share an anion. All the bonds between cations and anions together form a three-dimensional network.
Volume 11.86 Å³/atom. Energy +40.2 meV/atom above DFT's lowest, where the learned potential had +35.1 above its own lowest of these.
On the final k-mesh, 4×4×3, the largest force is 0.033 eV/Å.
The gap is 5.26 eV, and direct to within 0.005 eV.
The valence top lies at k = (0.000, 0.000, 0.000) in the calculated cell's axes, and is 100% F p. Its inverse masses along x, y and z are 0.01, 0.02 and 0.03 per electron mass.
The conduction bottom lies at k = (0.500, 0.500, 0.333) in the calculated cell's axes, and is 87% Ti d and 12% F p. Its inverse masses along x, y and z are 0.02, 0.01 and 0.00 per electron mass.
The relaxation and the bands in r²SCAN+rVV10 took 14.2 CPU core-hours.
In our DFT code, on that code's own k-mesh, r²SCAN without rVV10 gives a gap of 5.27 eV and the hybrid with 47.9% exact exchange 10.98 eV. That share is 1/ε∞, with ε∞ = 2.09 from r²SCAN's linear response for S56, since this one's own ε∞ wasn't calculated. Adding the shift gives 10.97 eV.

F4-3, one ordering of polymorph F4, has 18 atoms in the cell that was calculated.
Relaxed:
P1; a 5.170, b 5.292, c 7.387, α 90.4, β 90.2, γ 90.1
Na 0.508 0.057 0.257
Na 0.007 0.449 0.727
Li 0.002 0.981 0.494
Li 0.495 0.508 0.997
Ti 0.994 0.993 0.994
Si 0.499 0.513 0.494
F 0.310 0.254 0.531
F 0.928 0.018 0.746
F 0.758 0.320 0.459
F 0.076 0.984 0.241
F 0.683 0.772 0.455
F 0.238 0.699 0.534
F 0.693 0.811 0.039
F 0.425 0.493 0.272
F 0.175 0.696 0.949
F 0.577 0.526 0.718
F 0.288 0.194 0.964
F 0.799 0.286 0.028
Na has 8 F at 2.26–2.65 Å; Li has 6 F at 1.91–2.21 Å; Ti has 6 F at 1.86–1.87 Å; Si has 6 F at 1.69–1.71 Å.
By those neighbours, the Na polyhedra share corners with one another and form sheets; no two Li share an anion; no two Ti share an anion; no two Si share an anion. All the bonds between cations and anions together form a three-dimensional network.
Volume 11.23 Å³/atom. Energy +27.8 meV/atom above DFT's lowest, where the learned potential had +28.1 above its own lowest of these.
On the final k-mesh, 5×5×3, the largest force is 0.010 eV/Å.
The gap is 5.25 eV, and the smallest direct one 5.26 eV.
The valence top lies at Γ, and is 100% F p. Its inverse masses along x, y and z are 0.15, 0.13 and 0.03 per electron mass.
The conduction bottom lies at T_2, and is 87% Ti d and 12% F p. Its inverse masses along x, y and z are 0.05, 0.07 and 0.06 per electron mass.
The relaxation and the bands in r²SCAN+rVV10 took 5.04 CPU core-hours.
In our DFT code, on that code's own k-mesh, r²SCAN without rVV10 gives a gap of 5.27 eV and the hybrid with 47.9% exact exchange 10.96 eV. That share is 1/ε∞, with ε∞ = 2.09 from r²SCAN's linear response for S56, since this one's own ε∞ wasn't calculated. Adding the shift gives 10.94 eV.

S16, one ordering of polymorph F1, has 36 atoms in the cell that was calculated.
Its relaxation, from the learned potential's structure, with the volume in Å³/atom, the pressure in GPa, the largest force in eV/Å and the energy in meV/atom above the last step's:
11.465 +0.99 0.393 +1.64
11.238 +1.92 0.405 +1.49
11.313 +0.10 0.025 0.00
Relaxed:
C2; a 9.532, b 17.250, c 6.874, α 90.0, β 133.9, γ 90.0
Na 2b 0.000 0.695 0.500
Na 2a 0.500 0.803 0.000
Na 2b 0.500 0.690 0.500
Na 2a 0.000 0.811 0.000
Li 4c 0.244 0.976 0.994
Li 4c 0.260 0.523 0.512
Ti 2b 0.500 0.879 0.500
Ti 2a 0.000 0.619 0.000
Si 2b 0.000 0.882 0.500
Si 2a 0.500 0.619 0.000
F 4c 0.170 0.812 0.634
F 4c 0.320 0.800 0.363
F 4c 0.301 0.954 0.333
F 4c 0.174 0.953 0.642
F 4c 0.737 0.608 0.690
F 4c 0.740 0.616 0.285
F 4c 0.533 0.549 0.859
F 4c 0.449 0.887 0.187
F 4c 0.969 0.543 0.168
F 4c 0.538 0.689 0.868
F 4c 0.959 0.697 0.139
F 4c 0.043 0.886 0.783
Na has 6 F at 2.17–2.35 Å; Li has 6 F at 1.94–2.13 Å; Ti has 6 F at 1.85–1.89 Å; Si has 6 F at 1.69–1.71 Å.
By those neighbours, the Na polyhedra share corners with one another and form sheets; the Li polyhedra share corners with one another and form sheets; no two Ti share an anion; no two Si share an anion. All the bonds between cations and anions together form a three-dimensional network.

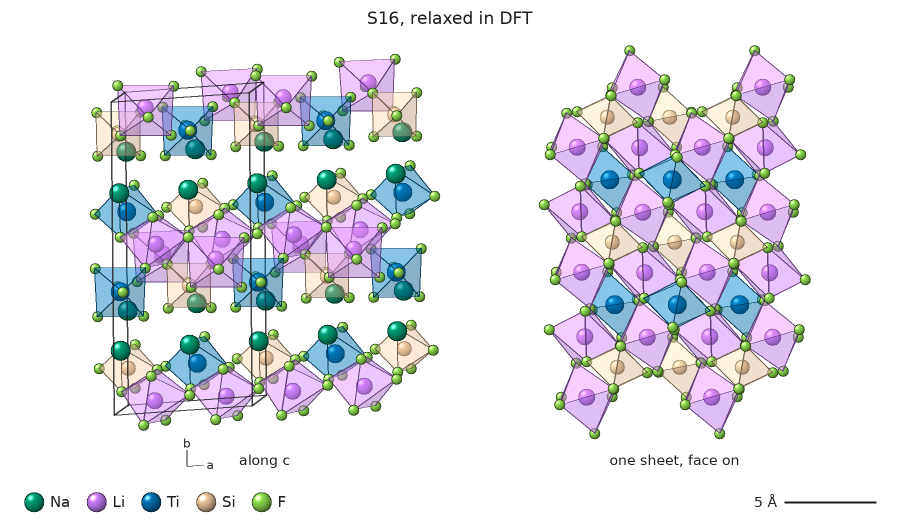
S16, relaxed in DFT, seen along c (left) and as one sheet, face on (right), with its conventional cell outlined. Polyhedra are drawn round Li, Ti and Si, and the bonds of Na are left out.

Volume 11.31 Å³/atom. Energy +3.9 meV/atom above DFT's lowest, where the learned potential had +1.6 above its own lowest of these.
On the final k-mesh, 4×4×3, the largest force is 0.026 eV/Å.
The gap is 5.29 eV, and direct.
The valence top lies at k = (0.000, 0.000, 0.000) in the calculated cell's axes, and is 100% F p. Its inverse masses along x, y and z are 0.05, 0.16 and 0.07 per electron mass.
The conduction bottom lies at k = (0.000, 0.000, 0.000) in the calculated cell's axes, and is 87% Ti d and 12% F p. Its inverse masses along x, y and z are 0.04, 0.04 and 0.04 per electron mass.
The relaxation and the bands in r²SCAN+rVV10 took 15.77 CPU core-hours.
In our DFT code, on that code's own k-mesh, r²SCAN without rVV10 gives a gap of 5.29 eV and the hybrid with 47.9% exact exchange 10.99 eV. That share is 1/ε∞, with ε∞ = 2.09 from r²SCAN's linear response for S56, since this one's own ε∞ wasn't calculated. Adding the shift gives 10.98 eV.
The density of states per eV and atom, smeared by 0.1 eV, against the energy in eV from the valence top. An orbital's share counts only what lies in the atoms' spheres. Energies with no states are left out. Columns: total, F p, Si s, Si p, Ti d.
-6.2: 0.03 0.02 0.01 0.00 0.00
-6.0: 0.40 0.23 0.08 0.00 0.00
-5.8: 0.12 0.07 0.03 0.00 0.00
-4.2: 0.12 0.08 0.00 0.01 0.00
-4.0: 1.02 0.70 0.00 0.10 0.00
-3.8: 0.52 0.36 0.00 0.05 0.00
-3.6: 0.01 0.01 0.00 0.00 0.00
-3.4: 0.11 0.08 0.00 0.00 0.01
-3.2: 0.83 0.56 0.00 0.00 0.10
-3.0: 0.94 0.65 0.00 0.00 0.06
-2.8: 1.16 0.81 0.00 0.00 0.05
-2.6: 1.05 0.74 0.00 0.00 0.04
-2.4: 0.80 0.58 0.00 0.00 0.03
-2.2: 0.72 0.55 0.00 0.00 0.01
-2.0: 0.94 0.73 0.00 0.00 0.01
-1.8: 0.87 0.68 0.00 0.00 0.01
-1.6: 0.44 0.34 0.00 0.00 0.00
-1.4: 0.85 0.67 0.00 0.00 0.00
-1.2: 1.34 1.08 0.00 0.00 0.00
-1.0: 1.74 1.43 0.00 0.00 0.00
-0.8: 1.92 1.61 0.00 0.00 0.00
-0.6: 1.36 1.15 0.00 0.00 0.00
-0.4: 0.97 0.83 0.00 0.00 0.00
-0.2: 0.89 0.77 0.00 0.00 0.00
0.0: 0.78 0.68 0.00 0.00 0.00
0.2: 0.03 0.03 0.00 0.00 0.00
5.2: 0.44 0.05 0.00 0.00 0.34
5.4: 1.15 0.13 0.00 0.00 0.90
5.6: 0.08 0.01 0.00 0.00 0.06

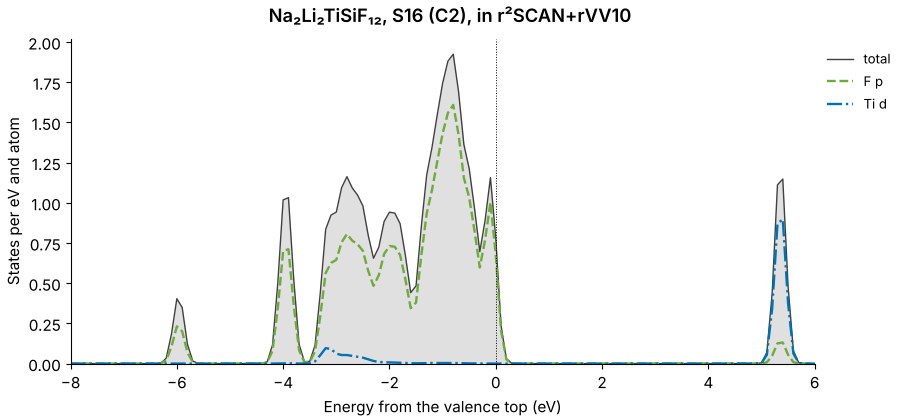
Density of states of S16, smeared by 0.1 eV. The gap on the k-mesh is 5.29 eV. The valence top has most weight on F p, and the conduction bottom on Ti d. No bands along a path were calculated for this cell of 36 atoms.

S19, one ordering of polymorph F2, has 54 atoms in the cell that was calculated.
Its relaxation, from the learned potential's structure, with the volume in Å³/atom, the pressure in GPa, the largest force in eV/Å and the energy in meV/atom above the last step's:
11.526 +0.90 0.396 +1.79
11.297 +1.81 0.411 +1.51
11.338 +0.06 0.024 0.00
Relaxed:
C2; a 14.948, b 8.636, c 10.715, α 90.0, β 117.7, γ 90.0
Na 4c 0.920 0.917 0.253
Na 4c 0.087 0.418 0.252
Na 4c 0.254 0.416 0.747
Li 4c 0.170 0.754 0.500
Li 4c 0.837 0.587 0.000
Li 2a 0.000 0.076 0.000
Li 2b 0.000 0.242 0.500
Ti 4c 0.833 0.250 0.000
Ti 2b 0.000 0.583 0.500
Si 4c 0.666 0.584 0.499
Si 2a 0.000 0.750 0.000
F 4c 0.767 0.242 0.110
F 4c 0.926 0.100 0.110
F 4c 0.918 0.408 0.109
F 4c 0.752 0.411 0.887
F 4c 0.898 0.234 0.887
F 4c 0.238 0.602 0.888
F 4c 0.726 0.591 0.397
F 4c 0.082 0.220 0.397
F 4c 0.590 0.440 0.396
F 4c 0.746 0.442 0.600
F 4c 0.606 0.585 0.600
F 4c 0.748 0.722 0.601
F 4c 0.940 0.747 0.102
F 4c 0.083 0.612 0.102
F 4c 0.078 0.892 0.102
F 4c 0.065 0.598 0.388
F 4c 0.905 0.731 0.389
F 4c 0.918 0.422 0.389
Na has 6 F at 2.24–2.33 Å; Li has 6 F at 1.97–2.01 Å; Ti has 6 F at 1.86–1.87 Å; Si has 6 F at 1.69–1.70 Å.
By those neighbours, no two Na share an anion; no two Li share an anion; no two Ti share an anion; no two Si share an anion. All the bonds between cations and anions together form a three-dimensional network.

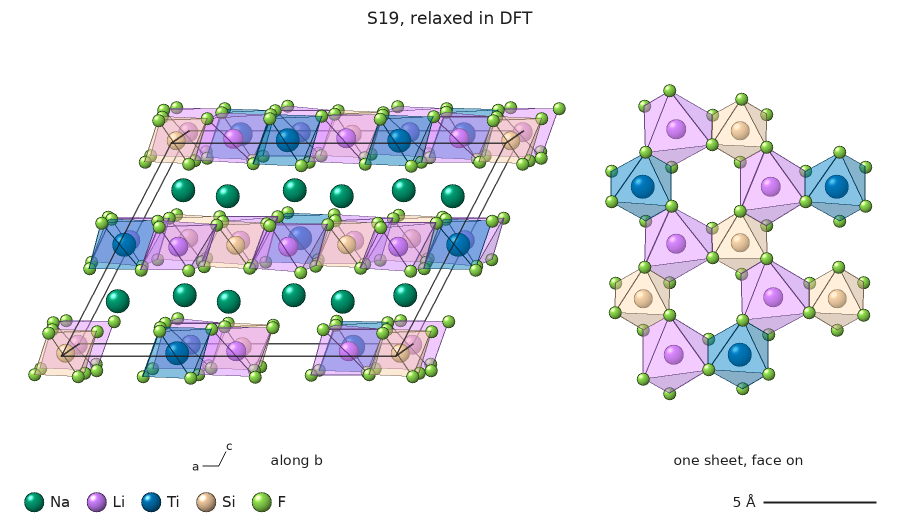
S19, relaxed in DFT, seen along b (left) and as one sheet, face on (right), with its conventional cell outlined. Polyhedra are drawn round Li, Ti and Si, and the bonds of Na are left out.

Volume 11.34 Å³/atom. Energy +4.7 meV/atom above DFT's lowest, where the learned potential had +2.0 above its own lowest of these.
On the final k-mesh, 4×3×3, the largest force is 0.024 eV/Å.
The gap is 5.41 eV, and the smallest direct one 5.41 eV.
The valence top lies at k = (0.250, 0.333, 0.333) in the calculated cell's axes, and is 100% F p. Its inverse masses along x, y and z are -0.01, 0.03 and 0.08 per electron mass.
The conduction bottom lies at k = (0.000, 0.000, 0.000) in the calculated cell's axes, and is 87% Ti d and 12% F p. Its inverse masses along x, y and z are 0.00, 0.01 and 0.03 per electron mass.
The relaxation and the bands in r²SCAN+rVV10 took 36.75 CPU core-hours.
In our DFT code, on that code's own k-mesh, r²SCAN without rVV10 gives a gap of 5.41 eV and the hybrid with 47.9% exact exchange 11.12 eV. That share is 1/ε∞, with ε∞ = 2.09 from r²SCAN's linear response for S56, since this one's own ε∞ wasn't calculated. Adding the shift gives 11.11 eV.
The density of states per eV and atom, smeared by 0.1 eV, against the energy in eV from the valence top. An orbital's share counts only what lies in the atoms' spheres. Energies with no states are left out. Columns: total, F p, Si s, Si p, Ti d.
-6.0: 0.21 0.12 0.04 0.00 0.00
-5.8: 0.32 0.19 0.07 0.00 0.00
-5.6: 0.01 0.01 0.00 0.00 0.00
-4.2: 0.02 0.02 0.00 0.00 0.00
-4.0: 0.62 0.43 0.00 0.06 0.00
-3.8: 0.95 0.66 0.00 0.10 0.00
-3.6: 0.07 0.05 0.00 0.01 0.00
-3.2: 0.23 0.15 0.00 0.00 0.03
-3.0: 1.04 0.71 0.00 0.00 0.10
-2.8: 1.24 0.85 0.00 0.00 0.07
-2.6: 1.23 0.86 0.00 0.00 0.05
-2.4: 0.94 0.68 0.00 0.00 0.04
-2.2: 0.61 0.45 0.00 0.00 0.01
-2.0: 0.83 0.65 0.00 0.00 0.01
-1.8: 0.98 0.76 0.00 0.00 0.01
-1.6: 0.62 0.48 0.00 0.00 0.00
-1.4: 0.49 0.38 0.00 0.00 0.00
-1.2: 0.99 0.79 0.00 0.00 0.00
-1.0: 1.79 1.45 0.00 0.00 0.00
-0.8: 2.04 1.69 0.00 0.00 0.00
-0.6: 1.48 1.25 0.00 0.00 0.00
-0.4: 1.20 1.02 0.00 0.00 0.00
-0.2: 0.99 0.85 0.00 0.00 0.00
0.0: 1.01 0.88 0.00 0.00 0.00
0.2: 0.06 0.05 0.00 0.00 0.00
5.2: 0.06 0.01 0.00 0.00 0.05
5.4: 1.13 0.13 0.00 0.00 0.88
5.6: 0.47 0.05 0.00 0.00 0.37

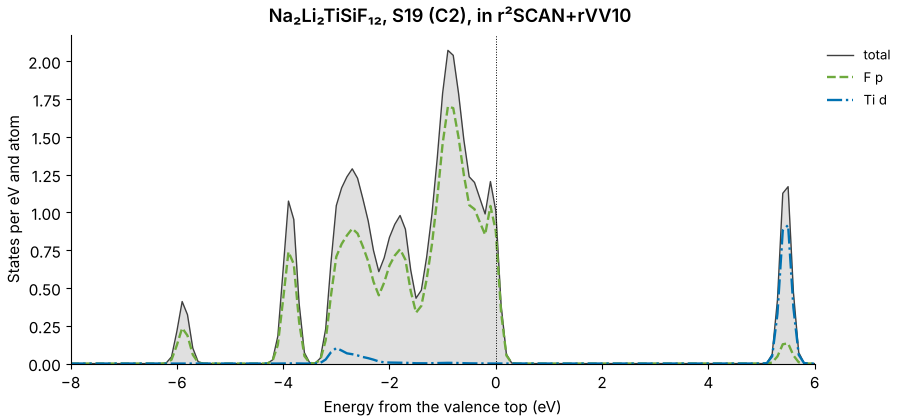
Density of states of S19, smeared by 0.1 eV. The gap on the k-mesh is 5.41 eV. The valence top has most weight on F p, and the conduction bottom on Ti d. No bands along a path were calculated for this cell of 54 atoms.

S20, one ordering of polymorph F3, has 18 atoms in the cell that was calculated.
Its relaxation, from the learned potential's structure, with the volume in Å³/atom, the pressure in GPa, the largest force in eV/Å and the energy in meV/atom above the last step's:
11.540 +0.92 0.390 +1.83
11.311 +1.84 0.400 +1.53
11.354 +0.12 0.023 +0.02
11.357 -0.03 0.003 0.00
Relaxed:
P2; a 4.757, b 8.631, c 4.979, α 90.0, β 90.0, γ 90.0
Na 1c 0.500 0.898 0.000
Na 1d 0.500 0.414 0.500
Li 1a 0.000 0.579 0.000
Li 1b 0.000 0.065 0.500
Ti 1a 0.000 0.240 0.000
Si 1b 0.000 0.739 0.500
F 2e 0.778 0.090 0.832
F 2e 0.777 0.401 0.867
F 2e 0.794 0.734 0.778
F 2e 0.219 0.229 0.689
F 2e 0.798 0.601 0.350
F 2e 0.798 0.880 0.364
Na has 6 F at 2.26–2.31 Å; Li has 6 F at 1.98–2.00 Å; Ti has 6 F at 1.87 Å; Si has 6 F at 1.70 Å.
By those neighbours, no two Na share an anion; no two Li share an anion; no two Ti share an anion; no two Si share an anion. All the bonds between cations and anions together form a three-dimensional network.

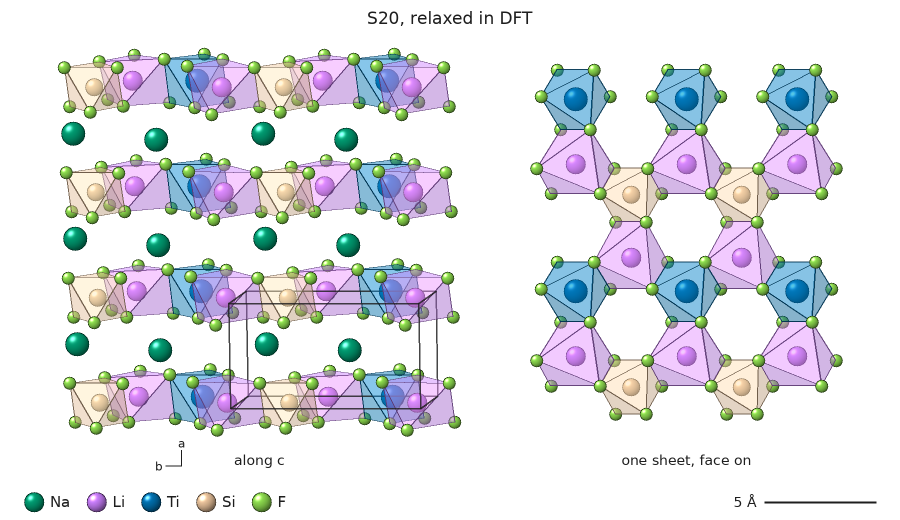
S20, relaxed in DFT, seen along c (left) and as one sheet, face on (right), with its conventional cell outlined. Polyhedra are drawn round Li, Ti and Si, and the bonds of Na are left out.

Volume 11.36 Å³/atom. Energy +4.9 meV/atom above DFT's lowest, where the learned potential had +2.0 above its own lowest of these.
On the final k-mesh, 5×5×3, the largest force is 0.007 eV/Å.
The gap is 5.44 eV, and direct to within 0.005 eV.
The valence top lies at 0.5 of the way from Z to C_2, and is 100% F p. Its inverse masses along x, y and z are 0.09, 0.02 and 0.02 per electron mass.
The conduction bottom lies at Γ, and is 88% Ti d and 11% F p. Its inverse masses along x, y and z are 0.09, 0.01 and 0.02 per electron mass.
The relaxation and the bands in r²SCAN+rVV10 took 4.01 CPU core-hours.
In our DFT code, on that code's own k-mesh, r²SCAN without rVV10 gives a gap of 5.45 eV and the hybrid with 47.9% exact exchange 11.14 eV. That share is 1/ε∞, with ε∞ = 2.09 from r²SCAN's linear response for S56, since this one's own ε∞ wasn't calculated. Adding the shift gives 11.13 eV.
The bands nearest the valence top, in eV from it:
Γ: -0.27 -0.09 -0.09 -0.02 5.45 5.51 5.56 8.18
Z: -0.25 -0.12 -0.07 0.00 5.45 5.51 5.56 8.19
D: -0.22 -0.09 -0.01 -0.01 5.46 5.50 5.52 8.16
B: -0.24 -0.06 -0.01 -0.01 5.46 5.50 5.52 8.19
A: -0.28 -0.09 -0.07 -0.04 5.47 5.47 5.53 8.04
E: -0.28 -0.12 -0.07 -0.04 5.47 5.47 5.53 8.04
C_2: -0.25 -0.23 -0.06 -0.03 5.49 5.51 5.51 8.08
Y_2: -0.27 -0.15 -0.07 -0.04 5.49 5.51 5.51 8.11
0.5 of the way from Γ to Z: -0.25 -0.10 -0.08 -0.01 5.45 5.51 5.56 8.19
0.5 of the way from Z to D: -0.23 -0.09 -0.03 -0.02 5.45 5.51 5.53 8.17
0.5 of the way from D to B: -0.23 -0.08 -0.01 -0.01 5.46 5.50 5.52 8.17
0.5 of the way from B to Γ: -0.20 -0.06 -0.04 -0.03 5.45 5.51 5.53 8.19
0.5 of the way from Γ to A: -0.20 -0.08 -0.07 0.00 5.49 5.49 5.51 8.18
0.5 of the way from A to E: -0.28 -0.10 -0.07 -0.04 5.47 5.47 5.53 8.04
0.5 of the way from E to Z: -0.20 -0.13 -0.07 0.00 5.49 5.49 5.51 8.17
0.5 of the way from Z to C_2: -0.23 -0.17 -0.08 0.00 5.48 5.50 5.54 8.13
0.5 of the way from C_2 to Y_2: -0.27 -0.18 -0.07 -0.04 5.49 5.51 5.51 8.10
0.5 of the way from Y_2 to Γ: -0.25 -0.12 -0.08 -0.01 5.48 5.50 5.54 8.16
The density of states per eV and atom, smeared by 0.1 eV, against the energy in eV from the valence top. An orbital's share counts only what lies in the atoms' spheres. Energies with no states are left out. Columns: total, F p, Si s, Si p, Ti d.
-6.0: 0.19 0.11 0.04 0.00 0.00
-5.8: 0.34 0.20 0.07 0.00 0.00
-5.6: 0.02 0.01 0.00 0.00 0.00
-4.2: 0.02 0.01 0.00 0.00 0.00
-4.0: 0.55 0.38 0.00 0.06 0.00
-3.8: 0.99 0.69 0.00 0.10 0.00
-3.6: 0.10 0.07 0.00 0.01 0.00
-3.2: 0.10 0.07 0.00 0.00 0.01
-3.0: 0.89 0.60 0.00 0.00 0.08
-2.8: 1.33 0.91 0.00 0.00 0.09
-2.6: 1.19 0.83 0.00 0.00 0.06
-2.4: 0.97 0.69 0.00 0.00 0.04
-2.2: 0.70 0.52 0.00 0.00 0.02
-2.0: 0.82 0.64 0.00 0.00 0.01
-1.8: 0.80 0.62 0.00 0.00 0.01
-1.6: 0.83 0.64 0.00 0.00 0.01
-1.4: 0.46 0.36 0.00 0.00 0.00
-1.2: 0.96 0.76 0.00 0.00 0.00
-1.0: 1.64 1.33 0.00 0.00 0.00
-0.8: 1.95 1.61 0.00 0.00 0.00
-0.6: 1.51 1.27 0.00 0.00 0.00
-0.4: 1.18 1.00 0.00 0.00 0.00
-0.2: 1.30 1.12 0.00 0.00 0.00
0.0: 1.09 0.94 0.00 0.00 0.00
0.2: 0.07 0.06 0.00 0.00 0.00
5.2: 0.02 0.00 0.00 0.00 0.01
5.4: 0.82 0.09 0.00 0.00 0.64
5.6: 0.79 0.09 0.00 0.00 0.62
5.8: 0.02 0.00 0.00 0.00 0.01

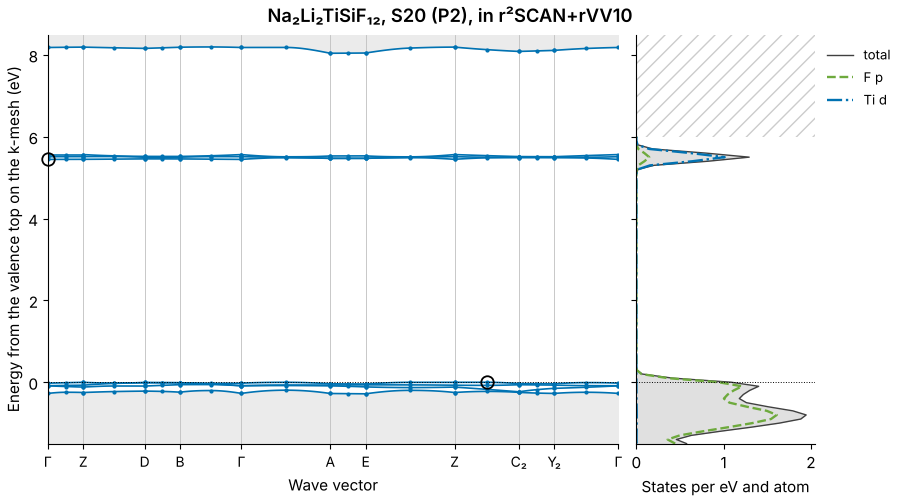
Bands and density of states of S20, in its cell of 18 atoms. The gap is 5.44 eV and direct to within 0.005 eV. The valence top lies between Z and C₂ with most weight on F p, and the conduction bottom at Γ with most on Ti d. Dots are calculated levels and lines join them in order of energy; only 8 bands round the valence top were kept, and any others lie in the grey areas. Rings mark the band edges. The density of states is known only up to 6.0 eV, and is hatched above.

S29, an ordered state of polymorph S35, has 36 atoms in the cell that was calculated.
Its relaxation, from the learned potential's structure, with the volume in Å³/atom, the pressure in GPa, the largest force in eV/Å and the energy in meV/atom above the last step's:
11.527 +1.03 0.465 +1.87
11.298 +1.95 0.483 +1.64
11.348 +0.14 0.057 0.00
11.355 -0.05 0.029 0.00
Relaxed:
P3; a 4.991, b 4.991, c 18.948, α 90.0, β 90.0, γ 120.0
Na 1b 0.333 0.667 0.379
Na 1b 0.333 0.667 0.120
Na 1b 0.333 0.667 0.863
Na 1b 0.333 0.667 0.621
Li 1c 0.667 0.333 0.248
Li 1c 0.667 0.333 0.501
Li 1a 0.000 0.000 0.742
Li 1c 0.667 0.333 0.992
Ti 1a 0.000 0.000 0.249
Ti 1a 0.000 0.000 0.992
Si 1a 0.000 0.000 0.499
Si 1c 0.667 0.333 0.742
F 3d 0.981 0.298 0.193
F 3d 0.726 0.713 0.449
F 3d 0.981 0.682 0.305
F 3d 0.980 0.682 0.048
F 3d 0.942 0.324 0.691
F 3d 0.982 0.299 0.936
F 3d 0.940 0.620 0.793
F 3d 0.284 0.275 0.550
Na has 6 F at 2.27–2.28 Å; Li has 6 F at 1.96–2.03 Å; Ti has 6 F at 1.87 Å; Si has 6 F at 1.70 Å.
By those neighbours, no two Na share an anion; no two Li share an anion; no two Ti share an anion; no two Si share an anion. All the bonds between cations and anions together form a three-dimensional network.

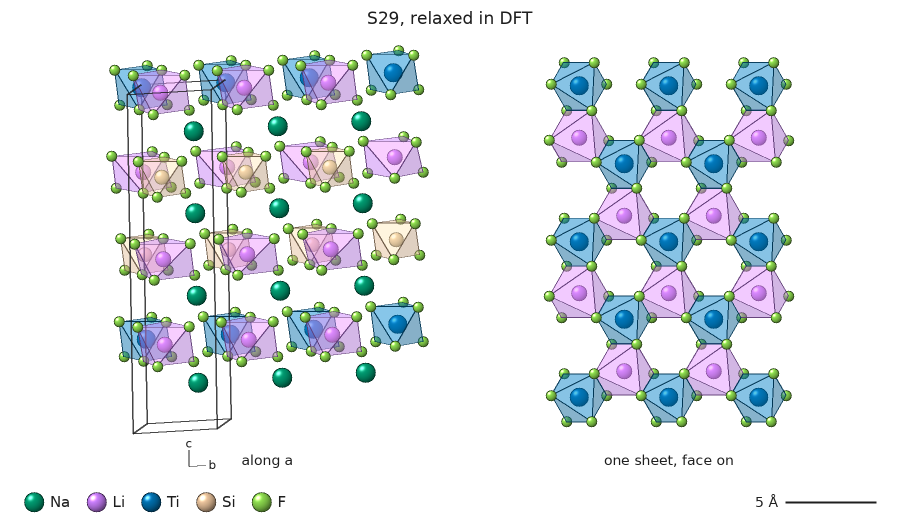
S29, relaxed in DFT, seen along a (left) and as one sheet, face on (right), with its conventional cell outlined. Polyhedra are drawn round Li, Ti and Si, and the bonds of Na are left out.

Volume 11.36 Å³/atom. Energy +5.2 meV/atom above DFT's lowest, where the learned potential had +2.5 above its own lowest of these.
On the final k-mesh, 5×5×2, the largest force is 0.029 eV/Å.
The gap is 5.50 eV, and direct to within 0.005 eV.
The valence top lies at k = (0.400, 0.000, 0.000) in the calculated cell's axes, and is 100% F p. Its inverse masses along x, y and z are 0.08, 0.05 and 0.01 per electron mass.
The conduction bottom lies at k = (0.400, 0.200, 0.000) in the calculated cell's axes, and is 87% Ti d and 12% F p. Its inverse masses along x, y and z are 0.05, 0.02 and -0.01 per electron mass.
The relaxation and the bands in r²SCAN+rVV10 took 881 s on 60 CPU cores (AMD EPYC).
In our DFT code, on that code's own k-mesh, r²SCAN without rVV10 gives a gap of 5.49 eV and the hybrid with 47.9% exact exchange 11.18 eV. That share is 1/ε∞, with ε∞ = 2.09 from r²SCAN's linear response for S40, since this one's own ε∞ wasn't calculated. Adding the shift gives 11.20 eV.
The density of states per eV and atom, smeared by 0.1 eV, against the energy in eV from the valence top. An orbital's share counts only what lies in the atoms' spheres. Energies with no states are left out. Columns: total, F p, Si s, Si p, Ti d.
-6.2: 0.01 0.01 0.00 0.00 0.00
-6.0: 0.25 0.15 0.05 0.00 0.00
-5.8: 0.28 0.16 0.06 0.00 0.00
-5.6: 0.01 0.01 0.00 0.00 0.00
-4.2: 0.07 0.05 0.00 0.01 0.00
-4.0: 0.65 0.44 0.00 0.07 0.00
-3.8: 0.84 0.58 0.00 0.09 0.00
-3.6: 0.11 0.08 0.00 0.01 0.00
-3.2: 0.08 0.05 0.00 0.00 0.01
-3.0: 0.79 0.53 0.00 0.00 0.08
-2.8: 1.39 0.95 0.00 0.00 0.09
-2.6: 1.26 0.89 0.00 0.00 0.05
-2.4: 0.95 0.68 0.00 0.00 0.04
-2.2: 0.61 0.44 0.00 0.00 0.02
-2.0: 1.09 0.85 0.00 0.00 0.01
-1.8: 0.64 0.49 0.00 0.00 0.01
-1.6: 0.65 0.49 0.00 0.00 0.01
-1.4: 0.67 0.52 0.00 0.00 0.00
-1.2: 0.79 0.63 0.00 0.00 0.00
-1.0: 1.78 1.44 0.00 0.00 0.00
-0.8: 1.95 1.61 0.00 0.00 0.00
-0.6: 1.46 1.23 0.00 0.00 0.00
-0.4: 1.04 0.88 0.00 0.00 0.00
-0.2: 1.68 1.44 0.00 0.00 0.00
0.0: 0.90 0.78 0.00 0.00 0.00
0.2: 0.04 0.04 0.00 0.00 0.00
5.2: 0.01 0.00 0.00 0.00 0.00
5.4: 0.50 0.06 0.00 0.00 0.39
5.6: 1.10 0.13 0.00 0.00 0.86
5.8: 0.06 0.01 0.00 0.00 0.04
8.0: 0.11 0.02 0.00 0.00 0.08
8.2: 0.72 0.11 0.00 0.00 0.53
8.4: 0.28 0.05 0.00 0.00 0.20
9.0: 0.01 0.00 0.00 0.00 0.00
9.4: 0.02 0.00 0.00 0.00 0.00
9.6: 0.05 0.00 0.00 0.00 0.00
9.8: 0.02 0.00 0.00 0.00 0.00
10.0: 0.03 0.00 0.00 0.00 0.00
10.2: 0.05 0.00 0.00 0.00 0.00
10.4: 0.08 0.01 0.00 0.00 0.00
10.6: 0.04 0.00 0.00 0.00 0.00
10.8: 0.13 0.01 0.01 0.00 0.00
11.0: 0.09 0.01 0.00 0.00 0.00
11.2: 0.06 0.01 0.00 0.00 0.00
11.4: 0.09 0.01 0.00 0.00 0.00
11.6: 0.11 0.01 0.01 0.00 0.00
11.8: 0.16 0.02 0.01 0.00 0.00
12.0: 0.12 0.01 0.00 0.00 0.00
12.2: 0.11 0.01 0.00 0.00 0.00
12.4: 0.20 0.03 0.01 0.00 0.00
12.6: 0.12 0.02 0.00 0.00 0.00
12.8: 0.18 0.03 0.01 0.00 0.00
13.0: 0.21 0.03 0.01 0.00 0.00
13.2: 0.21 0.03 0.01 0.00 0.00
13.4: 0.26 0.04 0.01 0.00 0.00
13.6: 0.26 0.04 0.01 0.00 0.00
13.8: 0.22 0.03 0.02 0.00 0.00
14.0: 0.25 0.04 0.02 0.00 0.00

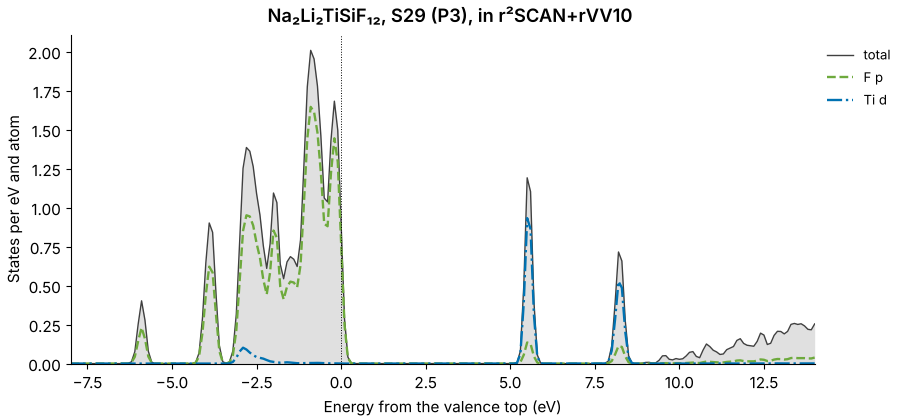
Density of states of S29, smeared by 0.1 eV. The gap on the k-mesh is 5.50 eV. The valence top has most weight on F p, and the conduction bottom on Ti d. No bands along a path were calculated for this cell of 36 atoms.

S34, an ordered state, has 36 atoms in the cell that was calculated.
Relaxed:
P31c; a 4.984, b 4.984, c 18.988, α 90.0, β 90.0, γ 120.0
Na 2a 0.000 0.000 0.246
Na 2a 0.000 0.000 0.504
Li 2b 0.333 0.667 0.375
Li 2b 0.333 0.667 0.625
Ti 2b 0.667 0.333 0.376
Si 2b 0.333 0.667 0.126
F 6c 0.983 0.351 0.320
F 6c 0.345 0.392 0.176
F 6c 0.986 0.633 0.431
F 6c 0.656 0.608 0.575
Na has 6 F at 2.27–2.28 Å; Li has 6 F at 1.97–2.02 Å; Ti has 6 F at 1.87 Å; Si has 6 F at 1.70 Å.
By those neighbours, no two Na share an anion; no two Li share an anion; no two Ti share an anion; no two Si share an anion. All the bonds between cations and anions together form a three-dimensional network.
Volume 11.35 Å³/atom. Energy +5.4 meV/atom above DFT's lowest, where the learned potential had +2.7 above its own lowest of these.
On the final k-mesh, 5×5×2, the largest force is 0.021 eV/Å.
The gap is 5.49 eV, and direct to within 0.005 eV.
The valence top lies at k = (0.400, 0.000, 0.000) in the calculated cell's axes, and is 100% F p. Its inverse masses along x, y and z are 0.05, 0.07 and 0.06 per electron mass.
The conduction bottom lies at k = (0.400, 0.200, 0.500) in the calculated cell's axes, and is 87% Ti d and 12% F p, 2-fold degenerate or nearly so. Its inverse masses along x, y and z, as a mean over those bands, are 0.04, 0.01 and -0.01 per electron mass.
The relaxation and the bands in r²SCAN+rVV10 took 645 s on 60 CPU cores (Intel(R) Xeon(R) Processor).
In our DFT code, on that code's own k-mesh, r²SCAN without rVV10 gives a gap of 5.48 eV and the hybrid with 47.9% exact exchange 11.18 eV. That share is 1/ε∞, with ε∞ = 2.09 from r²SCAN's linear response for S40, since this one's own ε∞ wasn't calculated. Adding the shift gives 11.19 eV.

S35, an ordered state, has 36 atoms in the cell that was calculated.
Relaxed:
P312; a 4.985, b 4.985, c 18.986, α 90.0, β 90.0, γ 120.0
Na 2i 0.667 0.333 0.879
Na 2i 0.667 0.333 0.379
Li 2h 0.333 0.667 0.749
Li 1c 0.333 0.667 0.000
Li 1b 0.000 0.000 0.500
Ti 2g 0.000 0.000 0.750
Si 1a 0.000 0.000 0.000
Si 1d 0.333 0.667 0.500
F 6l 0.714 0.989 0.949
F 6l 0.299 0.980 0.805
F 6l 0.619 0.941 0.449
F 6l 0.299 0.982 0.306
Na has 6 F at 2.27–2.28 Å; Li has 6 F at 1.96–2.02 Å; Ti has 6 F at 1.87 Å; Si has 6 F at 1.70 Å.
By those neighbours, no two Na share an anion; no two Li share an anion; no two Ti share an anion; no two Si share an anion. All the bonds between cations and anions together form a three-dimensional network.
Volume 11.35 Å³/atom. Energy +5.4 meV/atom above DFT's lowest, where the learned potential had +2.7 above its own lowest of these.
On the final k-mesh, 5×5×2, the largest force is 0.025 eV/Å.
The gap is 5.49 eV, and direct to within 0.005 eV.
The valence top lies at k = (0.400, 0.000, 0.000) in the calculated cell's axes, and is 100% F p. Its inverse masses along x, y and z are 0.06, 0.07 and 0.03 per electron mass.
The conduction bottom lies at k = (0.400, 0.200, 0.000) in the calculated cell's axes, and is 87% Ti d and 12% F p, 2-fold degenerate or nearly so. Its inverse masses along x, y and z, as a mean over those bands, are 0.05, 0.02 and 0.00 per electron mass.
The relaxation and the bands in r²SCAN+rVV10 took 10.75 CPU core-hours.
In our DFT code, on that code's own k-mesh, r²SCAN without rVV10 gives a gap of 5.48 eV and the hybrid with 47.9% exact exchange 11.17 eV. That share is 1/ε∞, with ε∞ = 2.09 from r²SCAN's linear response for S56, since this one's own ε∞ wasn't calculated. Adding the shift gives 11.18 eV.

S365, an ordered state, has 36 atoms in the cell that was calculated.
Relaxed:
P1; a 5.004, b 8.643, c 9.460, α 89.8, β 89.7, γ 89.9
Na 0.541 0.185 0.265
Na 0.536 0.148 0.764
Na 0.029 0.632 0.259
Na 0.033 0.666 0.773
Li 0.048 0.322 0.514
Li 0.036 0.993 0.023
Li 0.527 0.836 0.323
Li 0.529 0.485 0.006
Ti 0.034 0.984 0.515
Ti 0.544 0.502 0.523
Si 0.030 0.322 0.010
Si 0.536 0.823 0.019
F 0.902 0.181 0.115
F 0.306 0.334 0.114
F 0.872 0.458 0.109
F 0.754 0.323 0.907
F 0.176 0.461 0.909
F 0.172 0.179 0.913
F 0.184 0.145 0.402
F 0.244 0.480 0.406
F 0.725 0.357 0.405
F 0.856 0.489 0.629
F 0.384 0.341 0.625
F 0.892 0.149 0.620
F 0.401 0.682 0.125
F 0.812 0.821 0.125
F 0.400 0.959 0.130
F 0.688 0.960 0.921
F 0.254 0.835 0.923
F 0.660 0.680 0.918
F 0.670 0.656 0.397
F 0.731 0.993 0.391
F 0.180 0.836 0.388
F 0.332 0.981 0.623
F 0.869 0.842 0.626
F 0.395 0.645 0.638
Na has 6 F at 2.19–2.45 Å; Li has 3 or 6 F at 1.82–2.14 Å (uncounted ones from 2.20); Ti has 6 F at 1.81–1.92 Å; Si has 6 F at 1.68–1.72 Å.
By those neighbours, no two Na share an anion; no two Li share an anion; no two Ti share an anion; no two Si share an anion. All the bonds between cations and anions together form a three-dimensional network.
Volume 11.37 Å³/atom. Energy +14.3 meV/atom above DFT's lowest, where the learned potential had +10.4 above its own lowest of these.
On the final k-mesh, 5×3×3, the largest force is 0.032 eV/Å.
The gap is 5.40 eV, and direct to within 0.005 eV.
The valence top lies at k = (0.400, 0.333, 0.000) in the calculated cell's axes, and is 100% F p. Its inverse masses along x, y and z are 0.01, 0.04 and 0.01 per electron mass.
The conduction bottom lies at k = (-0.400, 0.333, 0.333) in the calculated cell's axes, and is 87% Ti d and 12% F p. Its inverse masses along x, y and z are 0.04, 0.01 and 0.01 per electron mass.
The relaxation and the bands in r²SCAN+rVV10 took 209.12 CPU core-hours.
In our DFT code, on that code's own k-mesh, r²SCAN without rVV10 gives a gap of 5.40 eV and the hybrid with 47.9% exact exchange 11.03 eV. That share is 1/ε∞, with ε∞ = 2.09 from r²SCAN's linear response for S56, since this one's own ε∞ wasn't calculated. Adding the shift gives 11.03 eV.

S40, an ordered state, has 36 atoms in the cell that was calculated.
Its relaxation, from the learned potential's structure, with the volume in Å³/atom, the pressure in GPa, the largest force in eV/Å and the energy in meV/atom above the last step's:
10.926 +0.99 0.391 +1.71
10.709 +2.00 0.400 +1.52
10.786 -0.02 0.019 0.00
Relaxed:
Pc; a 5.103, b 10.565, c 8.810, α 90.0, β 125.2, γ 90.0
Na 2a 0.746 0.286 0.743
Na 2a 0.331 0.811 0.744
Li 2a 0.986 0.388 0.498
Li 2a 0.593 0.898 0.495
Ti 2a 0.492 0.387 0.006
Si 2a 0.101 0.113 0.502
F 2a 0.707 0.461 0.562
F 2a 0.613 0.633 0.747
F 2a 0.361 0.607 0.259
F 2a 0.423 0.876 0.225
F 2a 0.219 0.747 0.958
F 2a 0.781 0.105 0.277
F 2a 0.875 0.800 0.049
F 2a 0.991 0.976 0.549
F 2a 0.110 0.462 0.935
F 2a 0.272 0.770 0.457
F 2a 0.830 0.283 0.049
F 2a 0.325 0.037 0.445
Na has 8 F at 2.30–2.52 Å; Li has 6 F at 1.88–2.18 Å; Ti has 6 F at 1.85–1.91 Å; Si has 6 F at 1.68–1.73 Å.
By those neighbours, the Na polyhedra share edges with one another and form chains; no two Li share an anion; no two Ti share an anion; no two Si share an anion. All the bonds between cations and anions together form a three-dimensional network.

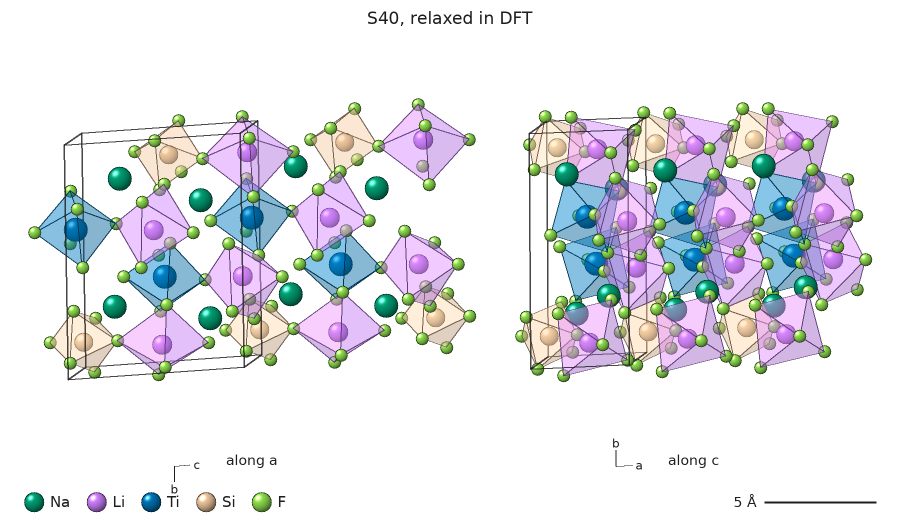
S40, relaxed in DFT, seen along a (left) and along c (right), with its conventional cell outlined. Polyhedra are drawn round Li, Ti and Si, and the bonds of Na are left out.

Volume 10.79 Å³/atom. Energy 0.0 meV/atom above DFT's lowest, where the learned potential had +2.9 above its own lowest of these.
On the final k-mesh, 5×3×2, the largest force is 0.021 eV/Å.
The gap is 5.30 eV, and direct to within 0.005 eV.
The valence top lies at k = (0.400, 0.333, 0.500) in the calculated cell's axes, and is 100% F p. Its inverse masses along x, y and z are 0.05, 0.03 and 0.09 per electron mass.
The conduction bottom lies at k = (-0.400, 0.333, 0.000) in the calculated cell's axes, and is 88% Ti d and 11% F p. Its inverse masses along x, y and z are 0.05, 0.00 and 0.01 per electron mass.
The relaxation and the bands in r²SCAN+rVV10 took 908 s on 60 CPU cores (Intel(R) Xeon(R) Processor).
In our DFT code, on that code's own k-mesh, r²SCAN without rVV10 gives a gap of 5.31 eV and the hybrid with 47.9% exact exchange 11.02 eV. That share is 1/ε∞, with ε∞ = 2.09 from r²SCAN's linear response for this state. Adding the shift gives 11.01 eV.
The bands nearest the valence top, in eV from it:
Γ: -0.33 -0.31 -0.27 -0.23 -0.14 -0.13 -0.07 -0.05 5.31 5.32 5.33 5.34 5.37 5.42 7.92 7.96
Z: -0.36 -0.36 -0.27 -0.24 -0.16 -0.13 -0.07 -0.04 5.31 5.32 5.33 5.34 5.37 5.42 7.92 7.96
D: -0.31 -0.31 -0.25 -0.25 -0.14 -0.14 -0.02 -0.02 5.31 5.31 5.33 5.33 5.38 5.38 7.94 7.94
B: -0.29 -0.29 -0.26 -0.26 -0.14 -0.14 -0.02 -0.02 5.31 5.31 5.33 5.33 5.38 5.38 7.94 7.94
A: -0.36 -0.36 -0.23 -0.23 -0.11 -0.11 -0.04 -0.04 5.30 5.30 5.33 5.33 5.39 5.39 7.88 7.88
E: -0.34 -0.34 -0.26 -0.26 -0.11 -0.11 -0.04 -0.04 5.30 5.30 5.33 5.33 5.39 5.39 7.87 7.87
C_2: -0.34 -0.28 -0.25 -0.22 -0.12 -0.11 -0.07 0.01 5.29 5.32 5.33 5.34 5.37 5.38 7.87 7.88
Y_2: -0.34 -0.26 -0.23 -0.21 -0.12 -0.10 -0.06 0.01 5.29 5.32 5.33 5.34 5.37 5.38 7.88 7.88
0.2 of the way from Γ to Z: -0.34 -0.32 -0.27 -0.23 -0.15 -0.13 -0.07 -0.04 5.31 5.32 5.33 5.34 5.37 5.42 7.92 7.96
0.4 of the way from Γ to Z: -0.35 -0.33 -0.27 -0.24 -0.15 -0.13 -0.07 -0.04 5.31 5.32 5.33 5.34 5.37 5.42 7.92 7.96
0.6 of the way from Γ to Z: -0.37 -0.34 -0.27 -0.24 -0.16 -0.13 -0.07 -0.04 5.31 5.32 5.33 5.34 5.37 5.42 7.92 7.96
0.8 of the way from Γ to Z: -0.37 -0.35 -0.27 -0.24 -0.16 -0.13 -0.07 -0.04 5.31 5.32 5.33 5.34 5.37 5.42 7.92 7.96
0.2 of the way from Z to D: -0.35 -0.35 -0.26 -0.24 -0.16 -0.13 -0.06 -0.04 5.31 5.32 5.33 5.34 5.37 5.42 7.92 7.95
0.4 of the way from Z to D: -0.33 -0.33 -0.26 -0.24 -0.15 -0.13 -0.05 -0.04 5.31 5.32 5.33 5.33 5.37 5.41 7.93 7.95
0.6 of the way from Z to D: -0.32 -0.31 -0.26 -0.24 -0.14 -0.13 -0.04 -0.03 5.31 5.31 5.33 5.33 5.37 5.40 7.93 7.95
0.8 of the way from Z to D: -0.32 -0.31 -0.26 -0.24 -0.14 -0.13 -0.03 -0.03 5.31 5.31 5.33 5.33 5.37 5.39 7.93 7.94
0.2 of the way from D to B: -0.31 -0.31 -0.25 -0.25 -0.14 -0.14 -0.02 -0.02 5.31 5.31 5.33 5.33 5.38 5.38 7.94 7.94
0.4 of the way from D to B: -0.30 -0.30 -0.25 -0.25 -0.14 -0.14 -0.02 -0.02 5.31 5.31 5.33 5.33 5.38 5.38 7.94 7.94
0.6 of the way from D to B: -0.29 -0.29 -0.25 -0.25 -0.14 -0.14 -0.02 -0.02 5.31 5.31 5.33 5.33 5.38 5.38 7.94 7.94
0.8 of the way from D to B: -0.29 -0.29 -0.26 -0.26 -0.14 -0.14 -0.02 -0.02 5.31 5.31 5.33 5.33 5.38 5.38 7.94 7.94
0.2 of the way from B to Γ: -0.30 -0.29 -0.26 -0.24 -0.14 -0.13 -0.03 -0.02 5.31 5.31 5.33 5.33 5.37 5.39 7.93 7.94
0.4 of the way from B to Γ: -0.31 -0.31 -0.27 -0.23 -0.15 -0.13 -0.03 -0.03 5.31 5.31 5.33 5.33 5.37 5.40 7.92 7.95
0.6 of the way from B to Γ: -0.33 -0.32 -0.27 -0.23 -0.15 -0.13 -0.05 -0.04 5.31 5.32 5.33 5.33 5.37 5.41 7.92 7.95
0.8 of the way from B to Γ: -0.33 -0.31 -0.28 -0.23 -0.15 -0.13 -0.06 -0.04 5.31 5.32 5.33 5.34 5.37 5.42 7.92 7.96
0.2 of the way from Γ to A: -0.34 -0.31 -0.27 -0.23 -0.14 -0.12 -0.06 -0.05 5.31 5.32 5.33 5.34 5.37 5.42 7.92 7.95
0.4 of the way from Γ to A: -0.33 -0.31 -0.27 -0.23 -0.14 -0.11 -0.06 -0.05 5.31 5.32 5.33 5.34 5.36 5.41 7.91 7.92
0.6 of the way from Γ to A: -0.34 -0.32 -0.25 -0.23 -0.13 -0.11 -0.05 -0.05 5.31 5.31 5.33 5.34 5.37 5.41 7.90 7.90
0.8 of the way from Γ to A: -0.35 -0.34 -0.24 -0.23 -0.12 -0.11 -0.05 -0.04 5.30 5.31 5.33 5.33 5.38 5.40 7.88 7.89
0.2 of the way from A to E: -0.35 -0.35 -0.23 -0.23 -0.11 -0.11 -0.04 -0.04 5.30 5.30 5.33 5.33 5.39 5.39 7.88 7.88
0.4 of the way from A to E: -0.35 -0.35 -0.24 -0.24 -0.11 -0.11 -0.04 -0.04 5.30 5.30 5.33 5.33 5.39 5.39 7.88 7.88
0.6 of the way from A to E: -0.34 -0.34 -0.25 -0.25 -0.11 -0.11 -0.04 -0.04 5.30 5.30 5.33 5.33 5.39 5.39 7.88 7.88
0.8 of the way from A to E: -0.34 -0.34 -0.25 -0.25 -0.11 -0.11 -0.04 -0.04 5.30 5.30 5.33 5.33 5.39 5.39 7.87 7.87
0.2 of the way from E to Z: -0.35 -0.34 -0.26 -0.25 -0.12 -0.11 -0.05 -0.04 5.30 5.31 5.33 5.33 5.38 5.40 7.88 7.88
0.4 of the way from E to Z: -0.34 -0.34 -0.27 -0.25 -0.13 -0.11 -0.05 -0.04 5.31 5.31 5.33 5.34 5.37 5.41 7.89 7.90
0.6 of the way from E to Z: -0.35 -0.34 -0.27 -0.24 -0.14 -0.11 -0.06 -0.04 5.31 5.32 5.33 5.34 5.36 5.41 7.91 7.92
0.8 of the way from E to Z: -0.36 -0.36 -0.27 -0.24 -0.15 -0.12 -0.06 -0.04 5.31 5.32 5.33 5.34 5.37 5.42 7.92 7.95
0.2 of the way from Z to C_2: -0.35 -0.35 -0.27 -0.23 -0.15 -0.12 -0.06 -0.04 5.31 5.32 5.33 5.34 5.36 5.42 7.92 7.95
0.4 of the way from Z to C_2: -0.34 -0.33 -0.26 -0.22 -0.14 -0.12 -0.05 -0.03 5.31 5.32 5.33 5.34 5.36 5.41 7.90 7.92
0.6 of the way from Z to C_2: -0.34 -0.31 -0.26 -0.22 -0.13 -0.11 -0.05 -0.01 5.30 5.32 5.33 5.33 5.36 5.40 7.88 7.90
0.8 of the way from Z to C_2: -0.34 -0.29 -0.26 -0.22 -0.12 -0.11 -0.06 0.01 5.29 5.32 5.33 5.34 5.36 5.38 7.87 7.88
0.2 of the way from C_2 to Y_2: -0.34 -0.28 -0.25 -0.22 -0.12 -0.11 -0.07 0.01 5.29 5.32 5.33 5.34 5.37 5.38 7.87 7.88
0.4 of the way from C_2 to Y_2: -0.34 -0.27 -0.25 -0.22 -0.12 -0.11 -0.07 0.01 5.29 5.32 5.33 5.34 5.37 5.38 7.87 7.88
0.6 of the way from C_2 to Y_2: -0.34 -0.27 -0.24 -0.22 -0.12 -0.11 -0.07 0.01 5.29 5.32 5.33 5.34 5.37 5.38 7.87 7.88
0.8 of the way from C_2 to Y_2: -0.34 -0.26 -0.23 -0.21 -0.12 -0.10 -0.06 0.01 5.29 5.32 5.33 5.34 5.37 5.38 7.88 7.88
0.2 of the way from Y_2 to Γ: -0.34 -0.27 -0.23 -0.21 -0.13 -0.10 -0.06 0.00 5.29 5.32 5.33 5.34 5.36 5.38 7.88 7.88
0.4 of the way from Y_2 to Γ: -0.34 -0.30 -0.23 -0.22 -0.13 -0.11 -0.05 -0.01 5.30 5.32 5.33 5.33 5.36 5.40 7.89 7.90
0.6 of the way from Y_2 to Γ: -0.33 -0.32 -0.24 -0.23 -0.14 -0.11 -0.05 -0.03 5.31 5.32 5.33 5.34 5.36 5.41 7.91 7.92
0.8 of the way from Y_2 to Γ: -0.33 -0.32 -0.27 -0.23 -0.14 -0.12 -0.06 -0.04 5.31 5.32 5.33 5.34 5.36 5.42 7.92 7.95
The density of states per eV and atom, smeared by 0.1 eV, against the energy in eV from the valence top. An orbital's share counts only what lies in the atoms' spheres. Energies with no states are left out. Columns: total, F p, Si s, Si p, Ti d.
-6.4: 0.01 0.01 0.00 0.00 0.00
-6.2: 0.22 0.13 0.05 0.00 0.00
-6.0: 0.31 0.18 0.06 0.00 0.00
-5.8: 0.02 0.01 0.00 0.00 0.00
-4.4: 0.04 0.03 0.00 0.00 0.00
-4.2: 0.57 0.39 0.00 0.06 0.00
-4.0: 0.82 0.57 0.00 0.08 0.00
-3.8: 0.23 0.16 0.00 0.02 0.00
-3.6: 0.03 0.02 0.00 0.00 0.00
-3.4: 0.36 0.24 0.00 0.00 0.04
-3.2: 0.79 0.54 0.00 0.00 0.08
-3.0: 1.08 0.74 0.00 0.00 0.05
-2.8: 1.01 0.71 0.00 0.00 0.04
-2.6: 0.90 0.64 0.00 0.00 0.03
-2.4: 0.87 0.63 0.00 0.00 0.03
-2.2: 0.86 0.65 0.00 0.00 0.02
-2.0: 0.88 0.68 0.00 0.00 0.01
-1.8: 0.80 0.61 0.00 0.00 0.01
-1.6: 0.49 0.38 0.00 0.00 0.00
-1.4: 0.93 0.74 0.00 0.00 0.00
-1.2: 1.29 1.05 0.00 0.00 0.00
-1.0: 1.49 1.22 0.00 0.00 0.00
-0.8: 1.31 1.10 0.00 0.00 0.00
-0.6: 1.37 1.16 0.00 0.00 0.00
-0.4: 1.50 1.28 0.00 0.00 0.00
-0.2: 1.15 1.00 0.00 0.00 0.00
0.0: 0.64 0.56 0.00 0.00 0.00
0.2: 0.03 0.03 0.00 0.00 0.00
5.0: 0.01 0.00 0.00 0.00 0.00
5.2: 0.51 0.06 0.00 0.00 0.40
5.4: 1.08 0.12 0.00 0.00 0.85
5.6: 0.06 0.01 0.00 0.00 0.05
7.8: 0.27 0.04 0.00 0.00 0.20
8.0: 0.65 0.10 0.00 0.00 0.48
8.2: 0.17 0.03 0.00 0.00 0.13
9.0: 0.01 0.00 0.00 0.00 0.00
9.4: 0.02 0.00 0.00 0.00 0.00
9.6: 0.03 0.00 0.00 0.00 0.00
9.8: 0.04 0.00 0.00 0.00 0.00
10.0: 0.07 0.00 0.00 0.00 0.00
10.2: 0.04 0.00 0.00 0.00 0.00
10.4: 0.06 0.00 0.00 0.00 0.00
10.6: 0.02 0.00 0.00 0.00 0.00
10.8: 0.09 0.01 0.00 0.00 0.00
11.0: 0.10 0.01 0.01 0.00 0.00
11.2: 0.14 0.02 0.01 0.00 0.00
11.4: 0.13 0.02 0.00 0.00 0.00
11.6: 0.07 0.01 0.00 0.00 0.00
11.8: 0.11 0.02 0.01 0.00 0.00
12.0: 0.10 0.01 0.01 0.00 0.00
12.2: 0.11 0.01 0.00 0.00 0.00
12.4: 0.15 0.02 0.01 0.00 0.00
12.6: 0.13 0.02 0.01 0.00 0.00
12.8: 0.15 0.02 0.01 0.00 0.00
13.0: 0.17 0.02 0.01 0.00 0.00
13.2: 0.24 0.03 0.01 0.00 0.00
13.4: 0.20 0.03 0.01 0.00 0.00
13.6: 0.29 0.04 0.02 0.01 0.00
13.8: 0.24 0.03 0.02 0.00 0.00
14.0: 0.27 0.03 0.01 0.01 0.00

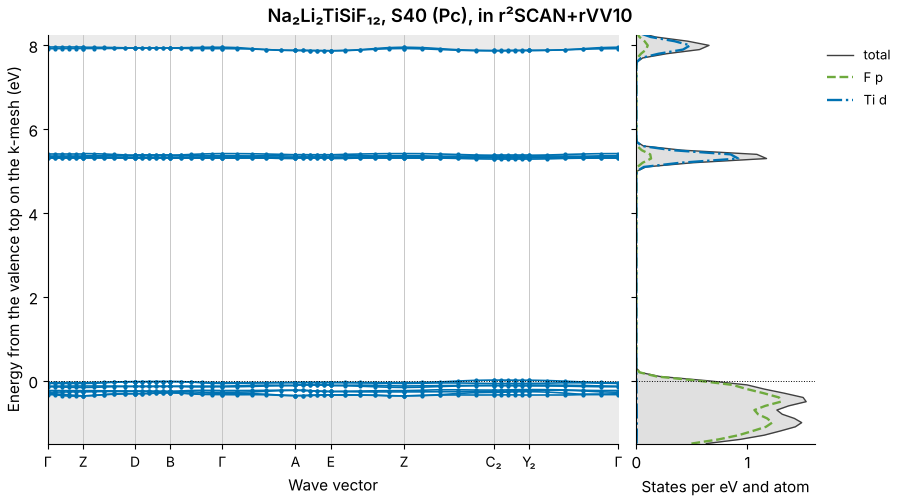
Bands and density of states of S40, in its cell of 36 atoms. The gap is 5.30 eV on the k-mesh, which misses an edge, and 5.27 eV along this path. On the mesh the valence top has most weight on F p, and the conduction bottom on Ti d. Dots are calculated levels and lines join them in order of energy; only 16 bands round the valence top were kept, and any others lie in the grey areas.

S441, an ordered state, has 36 atoms in the cell that was calculated.
Relaxed:
P1; a 5.155, b 7.158, c 10.708, α 95.7, β 90.7, γ 90.4
Na 0.449 0.864 0.982
Na 0.969 0.341 0.502
Na 0.882 0.848 0.530
Na 0.361 0.365 0.993
Li 0.886 0.618 0.144
Li 0.451 0.092 0.358
Li 0.429 0.599 0.652
Li 0.893 0.113 0.850
Ti 0.399 0.599 0.359
Ti 0.939 0.114 0.143
Si 0.926 0.609 0.859
Si 0.397 0.104 0.643
F 0.015 0.382 0.861
F 0.500 0.880 0.641
F 0.306 0.347 0.361
F 0.785 0.877 0.134
F 0.197 0.663 0.784
F 0.121 0.049 0.715
F 0.102 0.683 0.288
F 0.241 0.030 0.210
F 0.663 0.147 0.557
F 0.665 0.567 0.949
F 0.662 0.161 0.034
F 0.671 0.552 0.471
F 0.307 0.330 0.640
F 0.822 0.833 0.863
F 0.035 0.365 0.140
F 0.555 0.836 0.370
F 0.104 0.658 0.997
F 0.226 0.053 0.503
F 0.200 0.634 0.511
F 0.131 0.077 0.989
F 0.552 0.160 0.781
F 0.763 0.554 0.724
F 0.787 0.176 0.298
F 0.556 0.536 0.206
Na has 6 or 7 F at 2.20–2.62 Å (uncounted ones from 2.66); Li has 5 F at 1.89–2.06 Å; Ti has 6 F at 1.84–1.93 Å; Si has 6 F at 1.68–1.74 Å.
By those neighbours, the Na polyhedra share edges with one another and form chains; no two Li share an anion; no two Ti share an anion; no two Si share an anion. All the bonds between cations and anions together form a three-dimensional network.
Volume 10.92 Å³/atom. Energy +11.2 meV/atom above DFT's lowest, where the learned potential had +11.8 above its own lowest of these.
On the final k-mesh, 5×3×2, the largest force is 0.025 eV/Å.
The gap is 5.28 eV, and direct to within 0.005 eV.
The valence top lies at k = (0.000, 0.000, 0.000) in the calculated cell's axes, and is 100% F p. Its inverse masses along x, y and z are 0.06, 0.05 and 0.05 per electron mass.
The conduction bottom lies at k = (0.000, 0.333, 0.000) in the calculated cell's axes, and is 87% Ti d and 12% F p. Its inverse masses along x, y and z are 0.04, 0.06 and 0.01 per electron mass.
The relaxation and the bands in r²SCAN+rVV10 took 12.82 CPU core-hours.
In our DFT code, on that code's own k-mesh, r²SCAN without rVV10 gives a gap of 5.28 eV and the hybrid with 47.9% exact exchange 10.96 eV. That share is 1/ε∞, with ε∞ = 2.09 from r²SCAN's linear response for S56, since this one's own ε∞ wasn't calculated. Adding the shift gives 10.96 eV.

S45, an ordered state, has 54 atoms in the cell that was calculated.
Its relaxation, from the learned potential's structure, with the volume in Å³/atom, the pressure in GPa, the largest force in eV/Å and the energy in meV/atom above the last step's:
11.427 +1.02 0.384 +1.54
11.200 +1.95 0.397 +1.50
11.299 +0.06 0.026 0.00
Relaxed:
P1; a 8.528, b 9.689, c 9.806, α 119.6, β 115.8, γ 90.0
Na 0.376 0.005 0.002
Na 0.624 0.815 0.621
Na 0.993 0.690 0.372
Na 0.377 0.499 0.999
Na 0.618 0.307 0.617
Na 0.996 0.188 0.376
Li 0.691 0.248 0.996
Li 0.999 0.097 0.693
Li 0.301 0.901 0.302
Li 0.701 0.755 0.006
Li 0.990 0.599 0.695
Li 0.302 0.400 0.294
Ti 0.999 0.000 0.999
Ti 0.331 0.579 0.665
Ti 0.996 0.498 0.997
Si 0.664 0.923 0.332
Si 0.330 0.077 0.664
Si 0.665 0.422 0.330
F 0.520 0.024 0.758
F 0.235 0.883 0.475
F 0.237 0.025 0.760
F 0.760 0.976 0.239
F 0.760 0.117 0.522
F 0.476 0.978 0.239
F 0.850 0.876 0.440
F 0.583 0.730 0.144
F 0.554 0.863 0.410
F 0.790 0.336 0.896
F 0.102 0.992 0.206
F 0.099 0.335 0.893
F 0.894 0.663 0.101
F 0.899 0.007 0.791
F 0.204 0.662 0.104
F 0.142 0.137 0.586
F 0.439 0.270 0.852
F 0.408 0.122 0.555
F 0.539 0.525 0.779
F 0.237 0.365 0.456
F 0.216 0.515 0.758
F 0.758 0.475 0.235
F 0.756 0.616 0.518
F 0.474 0.471 0.233
F 0.853 0.378 0.440
F 0.588 0.228 0.144
F 0.557 0.361 0.410
F 0.793 0.834 0.893
F 0.099 0.489 0.203
F 0.103 0.836 0.897
F 0.890 0.159 0.097
F 0.893 0.506 0.790
F 0.205 0.164 0.102
F 0.127 0.652 0.591
F 0.462 0.790 0.869
F 0.406 0.623 0.535
Na has 6 F at 2.17–2.34 Å; Li has 6 F at 1.96–2.10 Å; Ti has 6 F at 1.86–1.88 Å; Si has 6 F at 1.69–1.70 Å.
By those neighbours, no two Na share an anion; no two Li share an anion; no two Ti share an anion; no two Si share an anion. All the bonds between cations and anions together form a three-dimensional network.

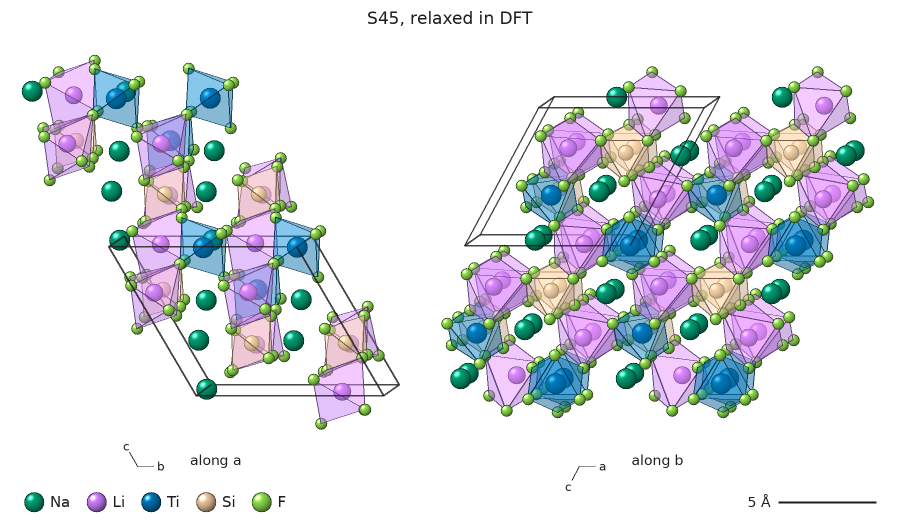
S45, relaxed in DFT, seen along a (left) and along b (right), with its conventional cell outlined. Polyhedra are drawn round Li, Ti and Si, and the bonds of Na are left out.

Volume 11.30 Å³/atom. Energy +5.0 meV/atom above DFT's lowest, where the learned potential had +3.3 above its own lowest of these.
On the final k-mesh, 3×3×3, the largest force is 0.023 eV/Å.
The gap is 5.30 eV, and direct.
The valence top lies at k = (-0.333, 0.000, 0.333) in the calculated cell's axes, and is 100% F p. Its inverse masses along x, y and z are 0.07, 0.02 and 0.12 per electron mass.
The conduction bottom lies at k = (-0.333, 0.000, 0.333) in the calculated cell's axes, and is 87% Ti d and 12% F p, 2-fold degenerate or nearly so. Its inverse masses along x, y and z, as a mean over those bands, are 0.00, 0.07 and -0.01 per electron mass.
The relaxation and the bands in r²SCAN+rVV10 took 2233 s on 60 CPU cores (Intel(R) Xeon(R) Processor).
In our DFT code, on that code's own k-mesh, r²SCAN without rVV10 gives a gap of 5.31 eV and the hybrid with 47.9% exact exchange 10.99 eV. That share is 1/ε∞, with ε∞ = 2.09 from r²SCAN's linear response for S40, since this one's own ε∞ wasn't calculated. Adding the shift gives 10.98 eV.
The density of states per eV and atom, smeared by 0.1 eV, against the energy in eV from the valence top. An orbital's share counts only what lies in the atoms' spheres. Energies with no states are left out. Columns: total, F p, Si s, Si p, Ti d.
-6.2: 0.01 0.01 0.00 0.00 0.00
-6.0: 0.30 0.18 0.06 0.00 0.00
-5.8: 0.23 0.13 0.05 0.00 0.00
-4.2: 0.05 0.04 0.00 0.01 0.00
-4.0: 0.81 0.56 0.00 0.08 0.00
-3.8: 0.77 0.53 0.00 0.08 0.00
-3.6: 0.04 0.03 0.00 0.00 0.00
-3.4: 0.03 0.02 0.00 0.00 0.00
-3.2: 0.60 0.41 0.00 0.00 0.07
-3.0: 0.93 0.64 0.00 0.00 0.08
-2.8: 1.12 0.78 0.00 0.00 0.04
-2.6: 1.15 0.81 0.00 0.00 0.05
-2.4: 0.92 0.66 0.00 0.00 0.04
-2.2: 0.60 0.45 0.00 0.00 0.01
-2.0: 0.92 0.71 0.00 0.00 0.01
-1.8: 0.91 0.71 0.00 0.00 0.01
-1.6: 0.60 0.46 0.00 0.00 0.00
-1.4: 0.61 0.48 0.00 0.00 0.00
-1.2: 1.24 0.99 0.00 0.00 0.00
-1.0: 1.75 1.43 0.00 0.00 0.00
-0.8: 1.84 1.53 0.00 0.00 0.00
-0.6: 1.43 1.21 0.00 0.00 0.00
-0.4: 1.12 0.96 0.00 0.00 0.00
-0.2: 1.01 0.87 0.00 0.00 0.00
0.0: 0.93 0.81 0.00 0.00 0.00
0.2: 0.05 0.04 0.00 0.00 0.00
5.2: 0.36 0.04 0.00 0.00 0.28
5.4: 1.12 0.13 0.00 0.00 0.88
5.6: 0.18 0.02 0.00 0.00 0.14
7.8: 0.06 0.01 0.00 0.00 0.05
8.0: 0.79 0.12 0.00 0.00 0.58
8.2: 0.26 0.04 0.00 0.00 0.19
9.0: 0.01 0.00 0.00 0.00 0.00
9.4: 0.05 0.00 0.00 0.00 0.00
9.6: 0.04 0.00 0.00 0.00 0.00
9.8: 0.01 0.00 0.00 0.00 0.00
10.0: 0.05 0.00 0.00 0.00 0.00
10.2: 0.05 0.00 0.00 0.00 0.00
10.4: 0.09 0.01 0.00 0.00 0.00
10.6: 0.09 0.01 0.00 0.00 0.00
10.8: 0.03 0.00 0.00 0.00 0.00
11.0: 0.06 0.01 0.00 0.00 0.00
11.2: 0.13 0.01 0.00 0.00 0.00
11.4: 0.14 0.02 0.00 0.00 0.00
11.6: 0.11 0.01 0.00 0.00 0.00
11.8: 0.09 0.01 0.00 0.00 0.00
12.0: 0.10 0.01 0.00 0.00 0.00
12.2: 0.16 0.02 0.01 0.00 0.00
12.4: 0.21 0.03 0.00 0.00 0.00
12.6: 0.22 0.03 0.01 0.00 0.00
12.8: 0.17 0.02 0.01 0.00 0.00
13.0: 0.20 0.03 0.01 0.00 0.00
13.2: 0.17 0.02 0.00 0.00 0.00
13.4: 0.17 0.02 0.01 0.00 0.00
13.6: 0.27 0.04 0.02 0.00 0.00
13.8: 0.26 0.04 0.02 0.00 0.00
14.0: 0.17 0.02 0.01 0.00 0.00

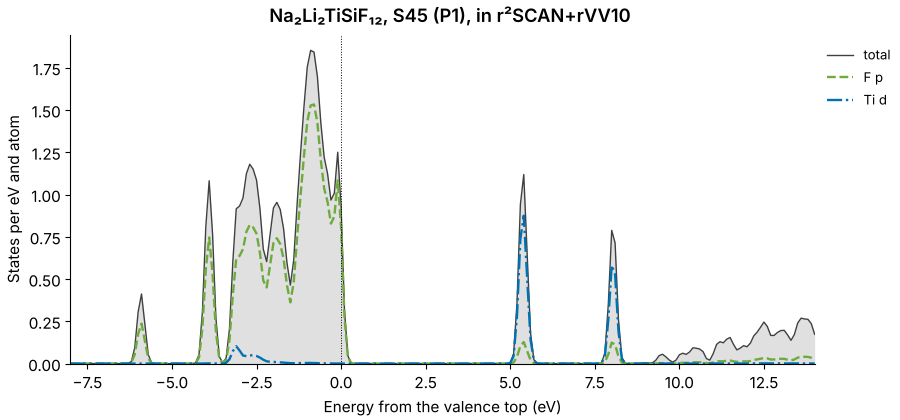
Density of states of S45, smeared by 0.1 eV. The gap on the k-mesh is 5.30 eV. The valence top has most weight on F p, and the conduction bottom on Ti d. No bands along a path were calculated for this cell of 54 atoms.

S450, an ordered state, has 18 atoms in the cell that was calculated.
Relaxed:
P2/m; a 4.807, b 8.828, c 4.873, α 90.0, β 91.2, γ 90.0
Na 2k 0.000 0.311 0.500
Li 2j 0.500 0.831 0.000
Ti 1e 0.500 0.500 0.000
Si 1g 0.500 0.000 0.500
F 4o 0.698 0.136 0.354
F 4o 0.285 0.343 0.145
F 2m 0.300 0.000 0.210
F 2n 0.734 0.500 0.310
Na has 6 F at 2.23–2.29 Å; Li has 6 F at 1.98–2.06 Å; Ti has 6 F at 1.86–1.88 Å; Si has 6 F at 1.69–1.70 Å.
By those neighbours, the Na polyhedra share edges with one another and form isolated groups; the Li polyhedra share edges with one another and form isolated groups; no two Ti share an anion; no two Si share an anion. All the bonds between cations and anions together form a three-dimensional network.
Volume 11.49 Å³/atom. Energy +15.9 meV/atom above DFT's lowest, where the learned potential had +12.1 above its own lowest of these.
On the final k-mesh, 5×5×3, the largest force is 0.004 eV/Å.
The gap is 5.32 eV, and the smallest direct one 5.34 eV.
The valence top lies at Z, and is 100% F p. Its inverse masses along x, y and z are 0.06, 0.04 and 0.08 per electron mass.
The conduction bottom lies at A, and is 87% Ti d and 12% F p. Its inverse masses along x, y and z are 0.05, 0.01 and 0.03 per electron mass.
The relaxation and the bands in r²SCAN+rVV10 took 5.43 CPU core-hours.
In our DFT code, on that code's own k-mesh, r²SCAN without rVV10 gives a gap of 5.33 eV and the hybrid with 47.9% exact exchange 11.05 eV. That share is 1/ε∞, with ε∞ = 2.09 from r²SCAN's linear response for S56, since this one's own ε∞ wasn't calculated. Adding the shift gives 11.04 eV.

S51, an ordered state, has 36 atoms in the cell that was calculated.
Its relaxation, from the learned potential's structure, with the volume in Å³/atom, the pressure in GPa, the largest force in eV/Å and the energy in meV/atom above the last step's:
11.257 +0.99 0.389 +1.53
11.033 +2.02 0.402 +1.51
11.132 +0.06 0.024 0.00
Relaxed:
P2; a 4.709, b 8.577, c 9.924, α 90.0, β 90.3, γ 90.0
Na 2e 0.497 0.884 0.260
Na 1c 0.500 0.426 0.000
Na 1d 0.500 0.399 0.500
Li 2e 0.004 0.570 0.246
Li 1c 0.500 0.065 0.000
Li 1b 0.000 0.061 0.500
Ti 2e 0.000 0.226 0.239
Si 1a 0.000 0.752 0.000
Si 1b 0.000 0.726 0.500
F 2e 0.748 0.084 0.163
F 2e 0.785 0.394 0.174
F 2e 0.803 0.743 0.142
F 2e 0.242 0.220 0.091
F 2e 0.794 0.610 0.927
F 2e 0.782 0.889 0.935
F 2e 0.784 0.076 0.672
F 2e 0.775 0.388 0.688
F 2e 0.793 0.721 0.639
F 2e 0.214 0.221 0.601
F 2e 0.796 0.589 0.424
F 2e 0.796 0.870 0.434
Na has 6 F at 2.20–2.33 Å; Li has 6 F at 1.96–2.11 Å; Ti has 6 F at 1.86–1.88 Å; Si has 6 F at 1.69–1.71 Å.
By those neighbours, no two Na share an anion; no two Li share an anion; no two Ti share an anion; no two Si share an anion. All the bonds between cations and anions together form a three-dimensional network.

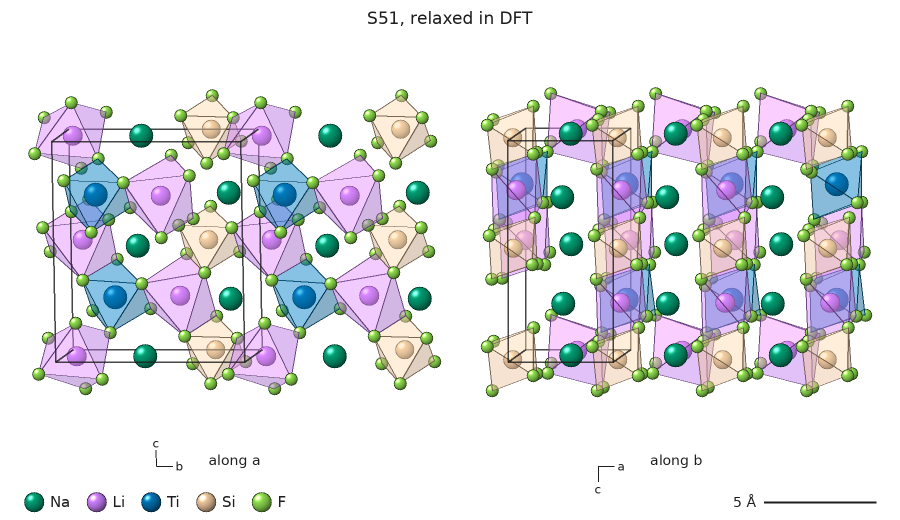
S51, relaxed in DFT, seen along a (left) and along b (right), with its conventional cell outlined. Polyhedra are drawn round Li, Ti and Si, and the bonds of Na are left out.

Volume 11.13 Å³/atom. Energy +4.8 meV/atom above DFT's lowest, where the learned potential had +3.9 above its own lowest of these.
On the final k-mesh, 5×3×3, the largest force is 0.021 eV/Å.
The gap is 5.30 eV, and direct to within 0.005 eV.
The valence top lies at k = (0.000, 0.000, 0.000) in the calculated cell's axes, and is 100% F p. Its inverse masses along x, y and z are 0.00, 0.03 and 0.00 per electron mass.
The conduction bottom lies at k = (0.400, 0.333, 0.000) in the calculated cell's axes, and is 88% Ti d and 11% F p. Its inverse masses along x, y and z are 0.05, 0.01 and 0.06 per electron mass.
The relaxation and the bands in r²SCAN+rVV10 took 638 s on 60 CPU cores (Intel(R) Xeon(R) Processor).
In our DFT code, on that code's own k-mesh, r²SCAN without rVV10 gives a gap of 5.30 eV and the hybrid with 47.9% exact exchange 11.00 eV. That share is 1/ε∞, with ε∞ = 2.09 from r²SCAN's linear response for S40, since this one's own ε∞ wasn't calculated. Adding the shift gives 11.00 eV.
The density of states per eV and atom, smeared by 0.1 eV, against the energy in eV from the valence top. An orbital's share counts only what lies in the atoms' spheres. Energies with no states are left out. Columns: total, F p, Si s, Si p, Ti d.
-6.2: 0.16 0.09 0.03 0.00 0.00
-6.0: 0.37 0.21 0.08 0.00 0.00
-5.8: 0.03 0.02 0.01 0.00 0.00
-4.4: 0.02 0.01 0.00 0.00 0.00
-4.2: 0.42 0.29 0.00 0.04 0.00
-4.0: 1.02 0.71 0.00 0.11 0.00
-3.8: 0.21 0.14 0.00 0.02 0.00
-3.4: 0.11 0.07 0.00 0.00 0.01
-3.2: 0.77 0.52 0.00 0.00 0.07
-3.0: 1.09 0.75 0.00 0.00 0.07
-2.8: 1.13 0.79 0.00 0.00 0.05
-2.6: 0.97 0.69 0.00 0.00 0.04
-2.4: 0.80 0.58 0.00 0.00 0.03
-2.2: 0.87 0.66 0.00 0.00 0.02
-2.0: 0.86 0.66 0.00 0.00 0.01
-1.8: 0.83 0.64 0.00 0.00 0.01
-1.6: 0.52 0.40 0.00 0.00 0.00
-1.4: 0.77 0.61 0.00 0.00 0.00
-1.2: 1.42 1.14 0.00 0.00 0.00
-1.0: 1.70 1.40 0.00 0.00 0.00
-0.8: 1.51 1.26 0.00 0.00 0.00
-0.6: 1.23 1.04 0.00 0.00 0.00
-0.4: 1.34 1.15 0.00 0.00 0.00
-0.2: 1.44 1.25 0.00 0.00 0.00
0.0: 0.40 0.35 0.00 0.00 0.00
0.2: 0.02 0.02 0.00 0.00 0.00
5.2: 0.43 0.05 0.00 0.00 0.34
5.4: 1.15 0.13 0.00 0.00 0.90
5.6: 0.08 0.01 0.00 0.00 0.06
7.8: 0.28 0.04 0.00 0.00 0.20
8.0: 0.74 0.12 0.00 0.00 0.55
8.2: 0.09 0.01 0.00 0.00 0.06
9.0: 0.01 0.00 0.00 0.00 0.00
9.2: 0.01 0.00 0.00 0.00 0.00
9.4: 0.03 0.00 0.00 0.00 0.00
9.6: 0.05 0.00 0.00 0.00 0.00
9.8: 0.04 0.00 0.00 0.00 0.00
10.0: 0.05 0.00 0.00 0.00 0.00
10.2: 0.03 0.00 0.00 0.00 0.00
10.4: 0.06 0.00 0.00 0.00 0.00
10.6: 0.10 0.01 0.00 0.00 0.00
10.8: 0.09 0.01 0.00 0.00 0.00
11.0: 0.07 0.01 0.00 0.00 0.00
11.2: 0.08 0.01 0.00 0.00 0.00
11.4: 0.13 0.02 0.01 0.00 0.00
11.6: 0.11 0.01 0.00 0.00 0.00
11.8: 0.11 0.01 0.00 0.00 0.00
12.0: 0.18 0.02 0.01 0.00 0.00
12.2: 0.17 0.02 0.01 0.00 0.00
12.4: 0.19 0.03 0.01 0.00 0.00
12.6: 0.14 0.02 0.01 0.00 0.00
12.8: 0.10 0.01 0.00 0.00 0.00
13.0: 0.21 0.03 0.01 0.00 0.00
13.2: 0.22 0.03 0.01 0.00 0.00
13.4: 0.19 0.03 0.01 0.00 0.00
13.6: 0.20 0.03 0.01 0.00 0.00
13.8: 0.29 0.04 0.02 0.01 0.00
14.0: 0.22 0.03 0.01 0.00 0.00

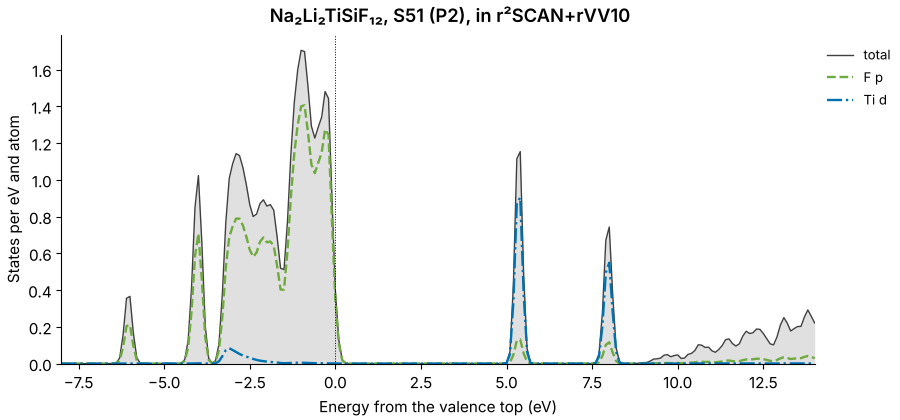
Density of states of S51, smeared by 0.1 eV. The gap on the k-mesh is 5.30 eV. The valence top has most weight on F p, and the conduction bottom on Ti d. No bands along a path were calculated for this cell of 36 atoms.

S56, an ordered state of polymorph S40, has 36 atoms in the cell that was calculated.
Its relaxation, from the learned potential's structure, with the volume in Å³/atom, the pressure in GPa, the largest force in eV/Å and the energy in meV/atom above the last step's:
10.957 +0.97 0.376 +1.72
10.740 +1.97 0.387 +1.52
10.808 +0.04 0.031 0.00
Relaxed:
P21; a 5.109, b 7.208, c 10.566, α 90.0, β 90.1, γ 90.0
Na 2a 0.541 0.855 0.956
Na 2a 0.957 0.846 0.446
Li 2a 0.060 0.601 0.863
Li 2a 0.447 0.603 0.348
Ti 2a 0.558 0.611 0.638
Si 2a 0.945 0.609 0.133
F 2a 0.451 0.364 0.647
F 2a 0.045 0.385 0.140
F 2a 0.665 0.550 0.208
F 2a 0.872 0.545 0.715
F 2a 0.783 0.155 0.955
F 2a 0.737 0.156 0.463
F 2a 0.158 0.331 0.880
F 2a 0.327 0.354 0.379
F 2a 0.785 0.565 0.992
F 2a 0.732 0.561 0.483
F 2a 0.900 0.159 0.731
F 2a 0.601 0.163 0.208
Na has 8 F at 2.29–2.51 Å; Li has 6 F at 1.88–2.24 Å; Ti has 6 F at 1.85–1.90 Å; Si has 6 F at 1.68–1.73 Å.
By those neighbours, the Na polyhedra share edges with one another and form chains; no two Li share an anion; no two Ti share an anion; no two Si share an anion. All the bonds between cations and anions together form a three-dimensional network.

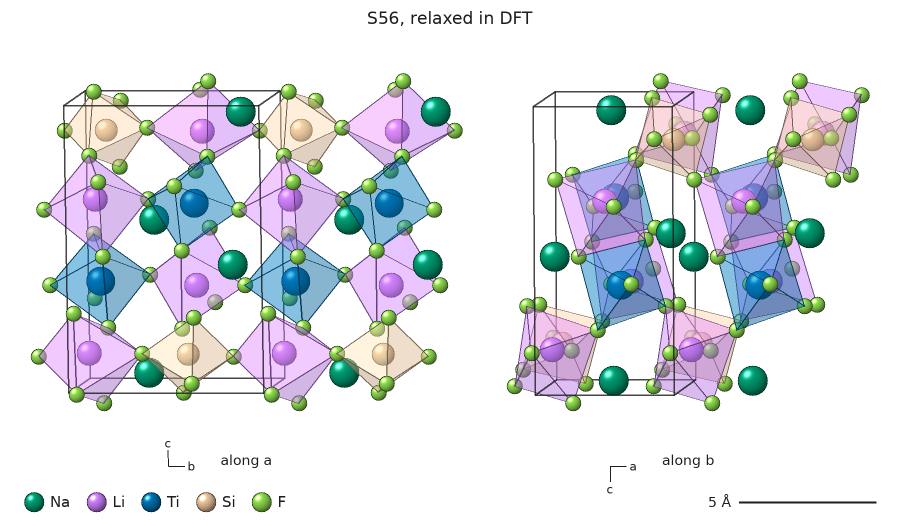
S56, relaxed in DFT, seen along a (left) and along b (right), with its conventional cell outlined. Polyhedra are drawn round Li, Ti and Si, and the bonds of Na are left out.

Volume 10.81 Å³/atom. Energy +1.7 meV/atom above DFT's lowest, where the learned potential had +4.2 above its own lowest of these.
On the final k-mesh, 5×3×2, the largest force is 0.030 eV/Å.
The gap is 5.26 eV, and direct to within 0.005 eV.
The valence top lies at k = (0.400, 0.000, 0.000) in the calculated cell's axes, and is 100% F p. Its inverse masses along x, y and z are 0.06, 0.05 and 0.01 per electron mass.
The conduction bottom lies at k = (0.000, 0.000, 0.000) in the calculated cell's axes, and is 88% Ti d and 11% F p. Its inverse masses along x, y and z are 0.03, 0.03 and 0.01 per electron mass.
The relaxation and the bands in r²SCAN+rVV10 took 12.9 CPU core-hours.
In our DFT code, on that code's own k-mesh, r²SCAN without rVV10 gives a gap of 5.26 eV and the hybrid with 47.9% exact exchange 10.98 eV. That share is 1/ε∞, with ε∞ = 2.09 from r²SCAN's linear response for this state. Adding the shift gives 10.97 eV.
The density of states per eV and atom, smeared by 0.1 eV, against the energy in eV from the valence top. An orbital's share counts only what lies in the atoms' spheres. Energies with no states are left out. Columns: total, F p, Si s, Si p, Ti d.
-6.2: 0.18 0.10 0.04 0.00 0.00
-6.0: 0.35 0.20 0.07 0.00 0.00
-5.8: 0.02 0.01 0.01 0.00 0.00
-4.4: 0.02 0.02 0.00 0.00 0.00
-4.2: 0.51 0.35 0.00 0.05 0.00
-4.0: 0.90 0.62 0.00 0.09 0.00
-3.8: 0.23 0.16 0.00 0.02 0.00
-3.6: 0.02 0.02 0.00 0.00 0.00
-3.4: 0.42 0.28 0.00 0.00 0.05
-3.2: 0.88 0.60 0.00 0.00 0.09
-3.0: 1.04 0.72 0.00 0.00 0.05
-2.8: 0.99 0.69 0.00 0.00 0.04
-2.6: 0.92 0.66 0.00 0.00 0.03
-2.4: 0.78 0.57 0.00 0.00 0.02
-2.2: 0.90 0.68 0.00 0.00 0.01
-2.0: 0.93 0.72 0.00 0.00 0.01
-1.8: 0.79 0.62 0.00 0.00 0.01
-1.6: 0.44 0.34 0.00 0.00 0.00
-1.4: 1.01 0.80 0.00 0.00 0.00
-1.2: 1.29 1.04 0.00 0.00 0.00
-1.0: 1.51 1.24 0.00 0.00 0.00
-0.8: 1.32 1.10 0.00 0.00 0.00
-0.6: 1.41 1.19 0.00 0.00 0.00
-0.4: 1.43 1.23 0.00 0.00 0.00
-0.2: 0.96 0.83 0.00 0.00 0.00
0.0: 0.69 0.60 0.00 0.00 0.00
0.2: 0.05 0.04 0.00 0.00 0.00
5.0: 0.02 0.00 0.00 0.00 0.01
5.2: 0.76 0.09 0.00 0.00 0.60
5.4: 0.85 0.10 0.00 0.00 0.66
5.6: 0.03 0.00 0.00 0.00 0.02

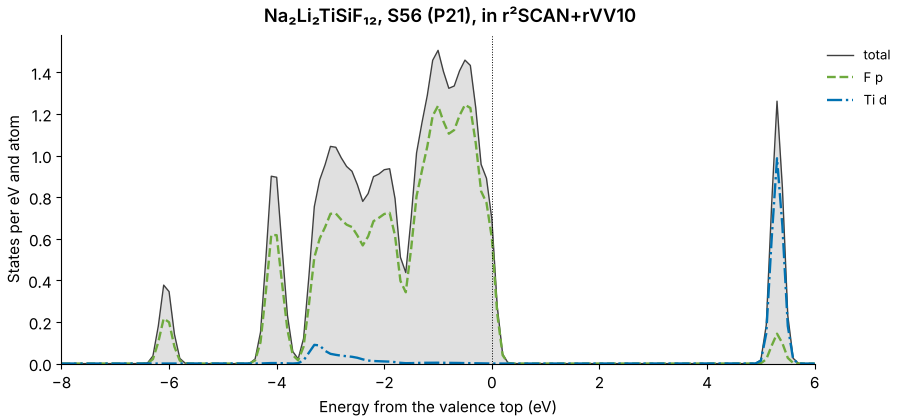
Density of states of S56, smeared by 0.1 eV. The gap on the k-mesh is 5.26 eV. The valence top has most weight on F p, and the conduction bottom on Ti d. No bands along a path were calculated for this cell of 36 atoms.

S560, an ordered state, has 18 atoms in the cell that was calculated.
Relaxed:
P2/m; a 5.135, b 8.253, c 5.177, α 90.0, β 92.7, γ 90.0
Na 2i 0.000 0.747 0.000
Li 2l 0.500 0.274 0.500
Ti 1c 0.000 0.000 0.500
Si 1e 0.500 0.500 0.000
F 4o 0.638 0.355 0.195
F 2m 0.809 0.000 0.190
F 4o 0.214 0.838 0.367
F 2n 0.234 0.500 0.178
Na has 8 F at 2.28–2.53 Å; Li has 4 F at 1.84–1.88 Å; Ti has 6 F at 1.84–1.88 Å; Si has 6 F at 1.68–1.70 Å.
By those neighbours, the Na polyhedra share edges with one another and form chains; no two Li share an anion; no two Ti share an anion; no two Si share an anion. All the bonds between cations and anions together form a three-dimensional network.
Volume 12.18 Å³/atom. Energy +25.5 meV/atom above DFT's lowest, where the learned potential had +15.3 above its own lowest of these.
On the final k-mesh, 5×5×3, the largest force is 0.014 eV/Å.
The gap is 5.49 eV, and the smallest direct one 5.51 eV.
The valence top lies at A, and is 100% F p. Its inverse masses along x, y and z are 0.14, 0.14 and 0.08 per electron mass.
The conduction bottom lies at Γ, and is 88% Ti d and 11% F p. Its inverse masses along x, y and z are 0.04, 0.02 and 0.02 per electron mass.
The relaxation and the bands in r²SCAN+rVV10 took 4.17 CPU core-hours.
In our DFT code, on that code's own k-mesh, r²SCAN without rVV10 gives a gap of 5.52 eV and the hybrid with 47.9% exact exchange 11.20 eV. That share is 1/ε∞, with ε∞ = 2.09 from r²SCAN's linear response for S56, since this one's own ε∞ wasn't calculated. Adding the shift gives 11.17 eV.
